# The electronic structure of Na9CaCu9Hg6Pd2Br36, state by state (part 2 of 2)

The nominal charges in Na9CaCu9Hg6Pd2Br36 are Na +1, Ca +2, Cu +1, Hg +2, Pd +2 and Br -1. A search with a learned interatomic potential found its low states, of which a few were chosen to stand for the rest. The states were relaxed in DFT (VASP 6.6.1, r²SCAN+rVV10, PAW, a cutoff of 600 eV, no spin-orbit coupling and no U), keeping their symmetry. They were picked by the potential's energies, as the lowest states of the close polymorphs and of some unlike ones, with samples of the orderings, so some low states are left out. The relaxations used a coarser k-mesh than the final energies and bands. Spins started parallel, so other magnetic orders weren't tried here. A structure is given by its space group, its conventional cell in Å and degrees, and one atom of each site, with its Wyckoff position and fractional coordinates. Wave vectors and meshes refer to the primitive cell that was calculated, which isn't always the one printed. An atom's neighbours are those within 1.2 times the distance of its nearest, with each distance scaled by the two atoms' covalent radii, and any within the sum of those radii.

F3-6, an ordering of polymorph F3, has 63 atoms in the cell that was calculated.
Relaxed:
P1; a 11.814, b 12.425, c 14.300, α 106.3, β 104.3, γ 111.6
Na 0.897 0.083 0.871
Na 0.894 0.401 0.867
Na 0.405 0.571 0.867
Na 0.219 0.722 0.541
Na 0.739 0.919 0.527
Na 0.725 0.245 0.517
Na 0.907 0.728 0.849
Na 0.550 0.061 0.173
Na 0.251 0.382 0.506
Ca 0.578 0.752 0.188
Cu 0.376 0.604 0.383
Cu 0.523 0.097 0.852
Cu 0.217 0.127 0.687
Cu 0.492 0.367 0.336
Cu 0.586 0.384 0.040
Cu 0.192 0.427 0.207
Cu 0.197 0.378 0.951
Cu 0.163 0.097 0.203
Cu 0.195 0.679 0.934
Hg 0.544 0.076 0.669
Hg 0.577 0.750 0.702
Hg 0.171 0.783 0.223
Hg 0.900 0.215 0.339
Hg 0.875 0.552 0.351
Hg 0.207 0.026 0.951
Pd 0.563 0.401 0.692
Pd 0.916 0.914 0.348
Br 0.006 0.980 0.013
Br 0.799 0.156 0.693
Br 0.475 0.829 0.525
Br 0.004 0.023 0.543
Br 0.032 0.341 0.027
Br 0.788 0.471 0.693
Br 0.476 0.194 0.542
Br 0.996 0.328 0.535
Br 0.036 0.662 0.018
Br 0.809 0.832 0.699
Br 0.494 0.523 0.479
Br 0.965 0.645 0.547
Br 0.337 0.634 0.682
Br 0.132 0.817 0.391
Br 0.813 0.473 0.157
Br 0.338 0.657 0.232
Br 0.306 0.984 0.700
Br 0.095 0.103 0.345
Br 0.815 0.806 0.152
Br 0.316 0.004 0.218
Br 0.338 0.332 0.693
Br 0.131 0.476 0.358
Br 0.798 0.126 0.146
Br 0.296 0.292 0.189
Br 0.659 0.313 0.340
Br 0.445 0.482 0.038
Br 0.149 0.161 0.836
Br 0.637 0.317 0.881
Br 0.741 0.729 0.358
Br 0.437 0.798 0.025
Br 0.132 0.463 0.823
Br 0.644 0.610 0.839
Br 0.651 0.996 0.351
Br 0.468 0.155 0.017
Br 0.152 0.792 0.826
Br 0.637 0.977 0.872
Na has 6 Br at 2.81–3.09 Å; Ca has 6 Br at 2.84–2.95 Å; Cu has 3 or 4 Br at 2.31–2.60 Å; Hg has 2 to 5 Br at 2.45–3.19 Å (uncounted ones from 3.06); Pd has 4 Br at 2.46–2.53 Å.
By those neighbours, the Na polyhedra share corners and edges with one another and form a three-dimensional network; no two Ca share an anion; the Cu polyhedra share corners and edges with one another and form isolated groups; no two Hg share an anion; no two Pd share an anion. All the bonds between cations and anions together form a three-dimensional network.
Volume 27.35 Å³/atom. Energy +8.7 meV/atom above DFT's lowest, where the learned potential had +9.1 above its own lowest of these.
On the final k-mesh, 3×2×2, the largest force is 0.053 eV/Å.
The gap is 0.40 eV, and the smallest direct one 0.42 eV.
The valence top lies at k = (0.333, 0.000, 0.000) in the calculated cell's axes, and is 79% Cu d and 18% Br p. Its inverse masses along x, y and z are 0.11, 0.12 and 0.21 per electron mass.
The conduction bottom lies at k = (0.000, 0.500, 0.000) in the calculated cell's axes, and is 51% Pd d, 36% Br p and 8% Cu d. Its inverse masses along x, y and z are 0.17, 0.10 and 0.57 per electron mass.
The relaxation and the bands in r²SCAN+rVV10 took 21943 s on 60 CPU cores (Intel(R) Xeon(R) Processor), not counting earlier runs of it.
In our DFT code, on that code's own k-mesh, r²SCAN without rVV10 gives a gap of 0.40 eV and the hybrid with 20.7% exact exchange 1.92 eV. That share is 1/ε∞, with ε∞ = 4.82 from r²SCAN's linear response for F1-1, since this one's own ε∞ wasn't calculated. Adding the shift gives 1.93 eV.

S10, an ordered state, has 63 atoms in the cell that was calculated.
Relaxed:
P1; a 11.828, b 12.514, c 14.241, α 106.7, β 104.9, γ 110.6
Na 0.891 0.082 0.867
Na 0.889 0.406 0.865
Na 0.396 0.571 0.855
Na 0.235 0.757 0.547
Na 0.738 0.918 0.523
Na 0.720 0.234 0.511
Na 0.901 0.733 0.840
Na 0.566 0.059 0.170
Na 0.560 0.408 0.173
Ca 0.550 0.733 0.186
Cu 0.519 0.611 0.459
Cu 0.557 0.184 0.889
Cu 0.220 0.139 0.689
Cu 0.429 0.264 0.313
Cu 0.317 0.505 0.498
Cu 0.190 0.446 0.204
Cu 0.187 0.390 0.949
Cu 0.179 0.126 0.200
Cu 0.186 0.683 0.928
Hg 0.194 0.802 0.216
Hg 0.555 0.375 0.693
Hg 0.944 0.934 0.341
Hg 0.920 0.234 0.336
Hg 0.894 0.559 0.358
Hg 0.206 0.033 0.941
Pd 0.553 0.079 0.690
Pd 0.566 0.734 0.681
Br 0.014 0.992 0.015
Br 0.778 0.150 0.690
Br 0.486 0.792 0.529
Br 0.999 0.997 0.542
Br 0.023 0.343 0.022
Br 0.786 0.471 0.688
Br 0.472 0.123 0.534
Br 0.989 0.326 0.532
Br 0.028 0.674 0.012
Br 0.793 0.827 0.690
Br 0.467 0.422 0.483
Br 0.980 0.659 0.553
Br 0.338 0.639 0.669
Br 0.122 0.816 0.375
Br 0.814 0.471 0.163
Br 0.324 0.665 0.237
Br 0.336 0.018 0.703
Br 0.131 0.147 0.353
Br 0.789 0.783 0.148
Br 0.333 0.027 0.220
Br 0.318 0.332 0.674
Br 0.134 0.479 0.358
Br 0.808 0.128 0.139
Br 0.303 0.317 0.182
Br 0.654 0.310 0.335
Br 0.428 0.483 0.022
Br 0.140 0.165 0.831
Br 0.652 0.388 0.899
Br 0.649 0.654 0.354
Br 0.428 0.797 0.024
Br 0.122 0.468 0.815
Br 0.640 0.681 0.831
Br 0.670 0.987 0.346
Br 0.466 0.156 0.020
Br 0.152 0.800 0.821
Br 0.623 0.022 0.843
Na has 6 Br at 2.80–3.29 Å; Ca has 6 Br at 2.86–2.98 Å; Cu has 3 or 4 Br at 2.34–2.76 Å; Hg has 2 or 4 Br at 2.44–2.98 Å (uncounted ones from 3.03); Pd has 4 Br at 2.47–2.52 Å.
By those neighbours, the Na polyhedra share corners and edges with one another and form a three-dimensional network; no two Ca share an anion; the Cu polyhedra share corners and edges with one another and form isolated groups; the Hg polyhedra share corners with one another and form isolated groups; no two Pd share an anion. All the bonds between cations and anions together form a three-dimensional network.
Volume 27.49 Å³/atom. Energy +5.1 meV/atom above DFT's lowest, where the learned potential had +2.0 above its own lowest of these.
On the final k-mesh, 3×2×2, the largest force is 0.020 eV/Å.
The gap is 0.30 eV, and the smallest direct one 0.31 eV.
The valence top lies at k = (0.333, 0.500, 0.000) in the calculated cell's axes, and is 80% Cu d and 17% Br p. Its inverse masses along x, y and z are 0.03, 0.05 and 0.19 per electron mass.
The conduction bottom lies at k = (0.000, 0.500, 0.500) in the calculated cell's axes, and is 52% Pd d, 40% Br p and 5% Cu d. Its inverse masses along x, y and z are 0.05, 0.01 and 0.02 per electron mass.
The relaxation and the bands in r²SCAN+rVV10 took 7057 s on 60 CPU cores (Intel(R) Xeon(R) Processor), not counting earlier runs of it.
In our DFT code, on that code's own k-mesh, r²SCAN without rVV10 gives a gap of 0.30 eV and the hybrid with 20.7% exact exchange 1.88 eV. That share is 1/ε∞, with ε∞ = 4.82 from r²SCAN's linear response for F1-1, since this one's own ε∞ wasn't calculated. Adding the shift gives 1.89 eV.

S11, an ordered state, has 63 atoms in the cell that was calculated.
Its relaxation, from the learned potential's structure, with the volume in Å³/atom, the pressure in GPa, the largest force in eV/Å and the energy in meV/atom above the last step's:
27.360 +0.28 0.452 +7.80
26.816 +0.70 0.457 +7.62
26.876 +0.38 0.281 +3.88
26.866 +0.42 0.360 +2.84
26.961 +0.25 0.403 +1.98
27.113 +0.01 0.338 +1.01
27.113 +0.03 0.338 +1.02
26.574 +0.48 0.337 +1.48
26.998 +0.04 0.090 +0.27
26.918 +0.13 0.298 +0.34
26.975 +0.12 0.083 +0.11
27.059 -0.06 0.156 +0.13
27.008 +0.03 0.038 0.00
Relaxed:
P1; a 11.899, b 12.396, c 14.004, α 105.9, β 105.6, γ 110.5
Na 0.880 0.070 0.858
Na 0.869 0.401 0.863
Na 0.721 0.573 0.518
Na 0.369 0.555 0.836
Na 0.719 0.903 0.513
Na 0.716 0.226 0.510
Na 0.882 0.733 0.853
Na 0.562 0.069 0.177
Na 0.559 0.411 0.171
Ca 0.556 0.735 0.185
Cu 0.326 0.889 0.509
Cu 0.566 0.189 0.894
Cu 0.207 0.117 0.685
Cu 0.427 0.303 0.330
Cu 0.189 0.781 0.181
Cu 0.310 0.546 0.502
Cu 0.183 0.456 0.185
Cu 0.179 0.381 0.957
Cu 0.194 0.111 0.184
Hg 0.532 0.382 0.683
Hg 0.967 0.926 0.335
Hg 0.926 0.230 0.338
Hg 0.926 0.570 0.358
Hg 0.204 0.718 0.990
Hg 0.205 0.054 0.981
Pd 0.544 0.075 0.690
Pd 0.543 0.737 0.680
Br 0.981 0.985 0.020
Br 0.767 0.145 0.688
Br 0.458 0.779 0.515
Br 0.988 0.980 0.534
Br 0.000 0.326 0.012
Br 0.772 0.471 0.683
Br 0.462 0.119 0.528
Br 0.985 0.325 0.535
Br 0.978 0.659 0.028
Br 0.770 0.813 0.683
Br 0.449 0.444 0.496
Br 0.997 0.666 0.555
Br 0.320 0.659 0.675
Br 0.134 0.803 0.347
Br 0.808 0.462 0.159
Br 0.316 0.670 0.219
Br 0.318 0.990 0.687
Br 0.136 0.144 0.342
Br 0.787 0.787 0.143
Br 0.319 0.996 0.210
Br 0.291 0.312 0.667
Br 0.124 0.465 0.340
Br 0.796 0.126 0.140
Br 0.296 0.319 0.179
Br 0.638 0.317 0.346
Br 0.417 0.482 0.016
Br 0.132 0.155 0.833
Br 0.633 0.386 0.891
Br 0.657 0.655 0.347
Br 0.455 0.811 0.014
Br 0.112 0.481 0.831
Br 0.616 0.672 0.828
Br 0.661 0.987 0.344
Br 0.460 0.156 0.018
Br 0.134 0.816 0.840
Br 0.617 0.019 0.848
Na has 6 Br at 2.83–3.06 Å; Ca has 6 Br at 2.85–2.92 Å; Cu has 3 or 4 Br at 2.32–2.73 Å; Hg has 2 to 5 Br at 2.45–3.04 Å (uncounted ones from 3.02); Pd has 4 Br at 2.46–2.53 Å.
By those neighbours, the Na polyhedra share corners and edges with one another and form a three-dimensional network; no two Ca share an anion; the Cu polyhedra share corners with one another and form isolated groups and sheets; the Hg polyhedra share corners with one another and form isolated groups; no two Pd share an anion. All the bonds between cations and anions together form a three-dimensional network.

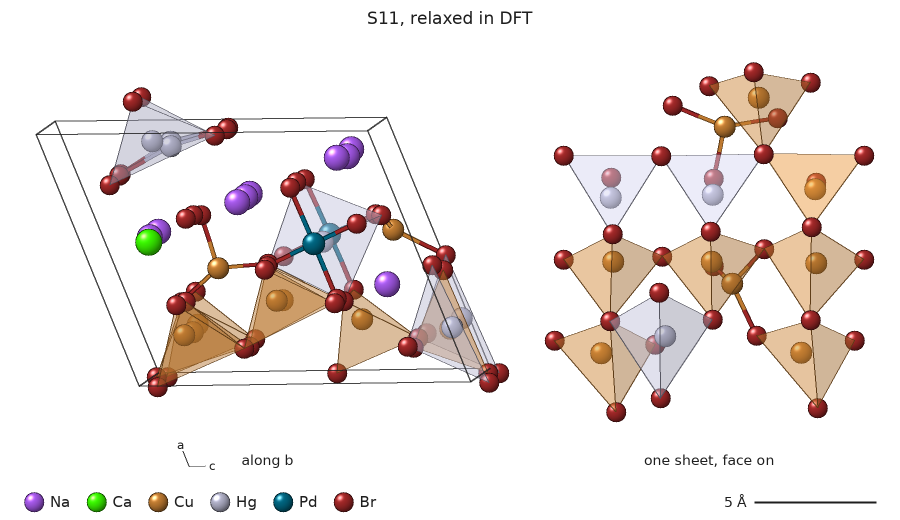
S11, relaxed in DFT, seen along b (left) and as one sheet, face on (right), with its conventional cell outlined. Polyhedra are drawn round Cu and Hg where four to nine neighbours enclose it, and the bonds of Na and Ca are left out.

Volume 27.01 Å³/atom. Energy +0.6 meV/atom above DFT's lowest, where the learned potential had +2.1 above its own lowest of these.
On the final k-mesh, 3×2×2, the largest force is 0.038 eV/Å.
The gap is 0.21 eV, and the smallest direct one 0.22 eV.
The valence top lies at k = (0.333, 0.500, 0.000) in the calculated cell's axes, and is 78% Cu d and 18% Br p. Its inverse masses along x, y and z are 0.03, 0.08 and 0.09 per electron mass.
The conduction bottom lies at k = (0.000, 0.000, 0.000) in the calculated cell's axes, and is 48% Pd d, 38% Br p and 10% Cu d. Its inverse masses along x, y and z are 0.16, 0.01 and 0.05 per electron mass.
The relaxation and the bands in r²SCAN+rVV10 took 15170 s on 60 CPU cores (Intel(R) Xeon(R) Processor), not counting earlier runs of it.
In our DFT code, on that code's own k-mesh, r²SCAN without rVV10 gives a gap of 0.20 eV and the hybrid with 20.7% exact exchange 1.68 eV. That share is 1/ε∞, with ε∞ = 4.82 from r²SCAN's linear response for F1-1, since this one's own ε∞ wasn't calculated. Adding the shift gives 1.68 eV.
The density of states per eV and atom, smeared by 0.1 eV, against the energy in eV from the valence top. An orbital's share counts only what lies in the atoms' spheres. Energies with no states are left out. Columns: total, Ca d, Cu d, Br p, Br d, Pd d, Hg d.
-8.0: 0.15 0.00 0.00 0.02 0.00 0.00 0.10
-7.8: 0.19 0.00 0.00 0.02 0.00 0.00 0.13
-7.6: 0.66 0.00 0.00 0.05 0.00 0.00 0.50
-7.4: 1.18 0.00 0.00 0.05 0.00 0.00 0.95
-7.2: 1.65 0.00 0.00 0.04 0.00 0.00 1.37
-7.0: 0.83 0.00 0.00 0.01 0.00 0.00 0.71
-6.8: 0.09 0.00 0.00 0.00 0.00 0.00 0.08
-6.4: 0.01 0.00 0.00 0.00 0.00 0.00 0.00
-6.2: 0.17 0.00 0.00 0.05 0.00 0.00 0.01
-6.0: 0.39 0.00 0.01 0.12 0.00 0.01 0.02
-5.8: 0.34 0.00 0.01 0.11 0.00 0.01 0.01
-5.6: 0.41 0.00 0.01 0.14 0.00 0.03 0.01
-5.4: 0.43 0.00 0.01 0.14 0.00 0.05 0.01
-5.2: 0.53 0.00 0.01 0.19 0.00 0.06 0.01
-5.0: 0.49 0.00 0.01 0.19 0.00 0.03 0.01
-4.8: 0.41 0.00 0.02 0.17 0.00 0.02 0.01
-4.6: 0.71 0.00 0.04 0.31 0.00 0.02 0.01
-4.4: 1.03 0.00 0.06 0.46 0.00 0.02 0.01
-4.2: 1.10 0.00 0.08 0.50 0.00 0.02 0.01
-4.0: 1.12 0.00 0.09 0.52 0.00 0.02 0.02
-3.8: 1.11 0.00 0.09 0.52 0.00 0.02 0.02
-3.6: 1.08 0.00 0.09 0.52 0.00 0.02 0.02
-3.4: 1.16 0.00 0.09 0.57 0.00 0.02 0.02
-3.2: 1.13 0.00 0.09 0.57 0.00 0.03 0.02
-3.0: 1.19 0.00 0.09 0.60 0.00 0.03 0.02
-2.8: 1.26 0.00 0.09 0.66 0.00 0.03 0.03
-2.6: 1.22 0.00 0.08 0.64 0.00 0.03 0.03
-2.4: 1.17 0.00 0.10 0.57 0.00 0.08 0.04
-2.2: 0.94 0.00 0.09 0.39 0.00 0.15 0.03
-2.0: 0.46 0.00 0.07 0.16 0.00 0.10 0.01
-1.8: 0.75 0.00 0.31 0.15 0.00 0.15 0.01
-1.6: 0.65 0.00 0.38 0.08 0.00 0.09 0.00
-1.4: 0.99 0.00 0.78 0.07 0.00 0.03 0.00
-1.2: 1.20 0.00 0.93 0.10 0.00 0.03 0.01
-1.0: 1.22 0.00 0.91 0.13 0.00 0.02 0.01
-0.8: 1.17 0.00 0.86 0.14 0.00 0.02 0.00
-0.6: 0.82 0.00 0.59 0.11 0.00 0.02 0.00
-0.4: 0.54 0.00 0.37 0.08 0.00 0.02 0.00
-0.2: 0.24 0.00 0.16 0.04 0.00 0.01 0.00
0.0: 0.15 0.00 0.10 0.03 0.00 0.01 0.00
0.2: 0.15 0.00 0.02 0.05 0.00 0.05 0.00
0.4: 0.15 0.00 0.01 0.05 0.00 0.06 0.00
0.6: 0.03 0.00 0.00 0.01 0.00 0.01 0.00
0.8: 0.07 0.00 0.01 0.02 0.00 0.00 0.00
1.0: 0.18 0.00 0.02 0.05 0.00 0.00 0.00
1.2: 0.13 0.00 0.01 0.04 0.00 0.00 0.00
1.4: 0.18 0.00 0.01 0.06 0.00 0.00 0.00
1.6: 0.06 0.00 0.00 0.02 0.00 0.00 0.00
1.8: 0.07 0.00 0.00 0.02 0.00 0.00 0.00
2.0: 0.20 0.00 0.00 0.07 0.00 0.00 0.01
2.2: 0.05 0.00 0.00 0.02 0.00 0.00 0.00
2.8: 0.03 0.00 0.00 0.00 0.00 0.00 0.00
3.0: 0.07 0.00 0.00 0.01 0.00 0.00 0.00
3.2: 0.05 0.00 0.00 0.01 0.00 0.00 0.00
3.4: 0.09 0.00 0.00 0.01 0.00 0.00 0.00
3.6: 0.24 0.00 0.00 0.03 0.01 0.00 0.00
3.8: 0.27 0.02 0.00 0.03 0.01 0.00 0.00
4.0: 0.35 0.06 0.00 0.03 0.01 0.00 0.00
4.2: 0.43 0.08 0.00 0.04 0.02 0.00 0.00
4.4: 0.46 0.04 0.01 0.04 0.02 0.00 0.00
4.6: 0.46 0.02 0.01 0.04 0.02 0.00 0.00
4.8: 0.42 0.01 0.01 0.04 0.02 0.00 0.00
5.0: 0.50 0.02 0.01 0.04 0.03 0.00 0.00
5.2: 0.57 0.03 0.01 0.05 0.03 0.00 0.00
5.4: 0.62 0.05 0.01 0.05 0.04 0.00 0.00
5.6: 0.58 0.04 0.01 0.05 0.04 0.00 0.00
5.8: 0.58 0.03 0.01 0.05 0.04 0.00 0.00
6.0: 0.62 0.02 0.01 0.05 0.04 0.00 0.00
6.2: 0.60 0.02 0.01 0.05 0.04 0.00 0.00
6.4: 0.54 0.01 0.01 0.05 0.04 0.00 0.00
6.6: 0.57 0.01 0.01 0.05 0.05 0.00 0.00

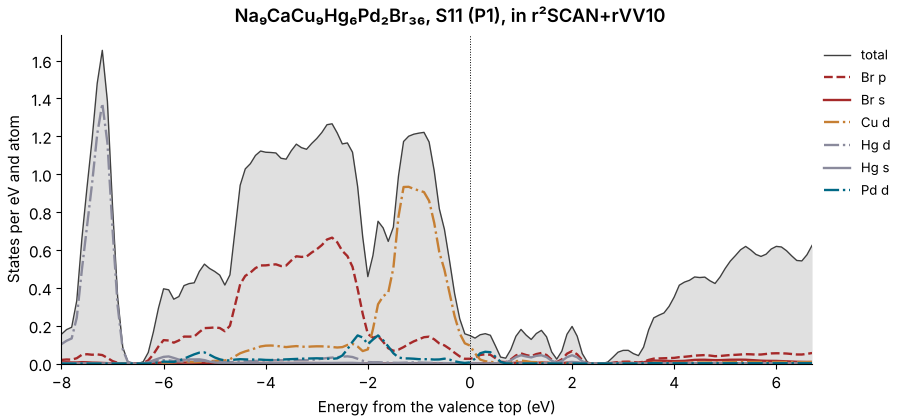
Density of states of S11, smeared by 0.1 eV. The gap on the k-mesh is 0.21 eV. The valence top has most weight on Cu d, and the conduction bottom on Pd d. No bands along a path were calculated for this cell of 63 atoms.

S12, an ordered state, has 63 atoms in the cell that was calculated.
Its relaxation, from the learned potential's structure, with the volume in Å³/atom, the pressure in GPa, the largest force in eV/Å and the energy in meV/atom above the last step's:
27.192 +0.32 0.434 +8.01
26.651 +0.70 0.436 +8.07
27.101 +0.17 0.275 +4.54
27.046 +0.13 0.213 +3.26
27.008 +0.11 0.249 +2.53
26.959 +0.02 0.174 +1.59
26.919 +0.01 0.289 +1.06
26.949 -0.01 0.378 +0.92
26.986 -0.04 0.256 +0.94
26.976 -0.01 0.314 +0.57
26.989 +0.06 0.756 +1.19
26.983 +0.01 0.172 +0.43
26.984 0.00 0.189 +0.59
26.962 +0.03 0.080 +0.17
26.974 +0.03 0.097 +0.16
26.989 +0.03 0.135 +0.10
26.998 +0.01 0.093 +0.09
26.998 +0.02 0.055 +0.09
27.541 -0.39 0.086 +0.73
27.034 -0.02 0.037 0.00
Relaxed:
P1; a 11.988, b 12.378, c 13.909, α 105.9, β 104.7, γ 111.1
Na 0.880 0.081 0.866
Na 0.878 0.405 0.857
Na 0.712 0.577 0.518
Na 0.239 0.764 0.536
Na 0.725 0.904 0.515
Na 0.719 0.235 0.513
Na 0.881 0.735 0.859
Na 0.561 0.074 0.182
Na 0.555 0.418 0.164
Ca 0.557 0.743 0.180
Cu 0.486 0.474 0.840
Cu 0.522 0.168 0.877
Cu 0.200 0.126 0.685
Cu 0.424 0.291 0.316
Cu 0.193 0.784 0.180
Cu 0.320 0.544 0.506
Cu 0.184 0.465 0.197
Cu 0.177 0.377 0.931
Cu 0.188 0.116 0.181
Hg 0.523 0.367 0.664
Hg 0.973 0.923 0.332
Hg 0.918 0.231 0.335
Hg 0.910 0.574 0.347
Hg 0.209 0.710 0.986
Hg 0.201 0.047 0.983
Pd 0.544 0.073 0.685
Pd 0.549 0.731 0.689
Br 0.978 0.990 0.023
Br 0.768 0.144 0.684
Br 0.476 0.773 0.525
Br 0.989 0.984 0.533
Br 0.017 0.344 0.016
Br 0.776 0.480 0.684
Br 0.466 0.126 0.530
Br 0.984 0.329 0.534
Br 0.986 0.662 0.027
Br 0.775 0.815 0.694
Br 0.444 0.431 0.488
Br 0.987 0.667 0.548
Br 0.325 0.648 0.681
Br 0.130 0.804 0.343
Br 0.801 0.462 0.151
Br 0.323 0.678 0.222
Br 0.326 0.014 0.699
Br 0.127 0.149 0.340
Br 0.788 0.790 0.142
Br 0.316 0.006 0.213
Br 0.287 0.329 0.680
Br 0.129 0.482 0.352
Br 0.792 0.136 0.137
Br 0.297 0.329 0.180
Br 0.643 0.325 0.346
Br 0.422 0.490 0.001
Br 0.131 0.154 0.837
Br 0.632 0.376 0.886
Br 0.659 0.659 0.342
Br 0.456 0.824 0.017
Br 0.119 0.486 0.821
Br 0.618 0.680 0.848
Br 0.663 0.992 0.347
Br 0.455 0.160 0.024
Br 0.130 0.816 0.837
Br 0.615 0.023 0.845
Na has 6 Br at 2.84–3.25 Å; Ca has 6 Br at 2.84–2.94 Å; Cu has 3 or 4 Br at 2.38–2.67 Å; Hg has 2 to 5 Br at 2.44–2.98 Å (uncounted ones from 3.01); Pd has 4 Br at 2.46–2.52 Å.
By those neighbours, the Na polyhedra share corners and edges with one another and form sheets; no two Ca share an anion; the Cu polyhedra share corners with one another and form chains; the Hg polyhedra share corners with one another and form isolated groups; no two Pd share an anion. All the bonds between cations and anions together form a three-dimensional network.

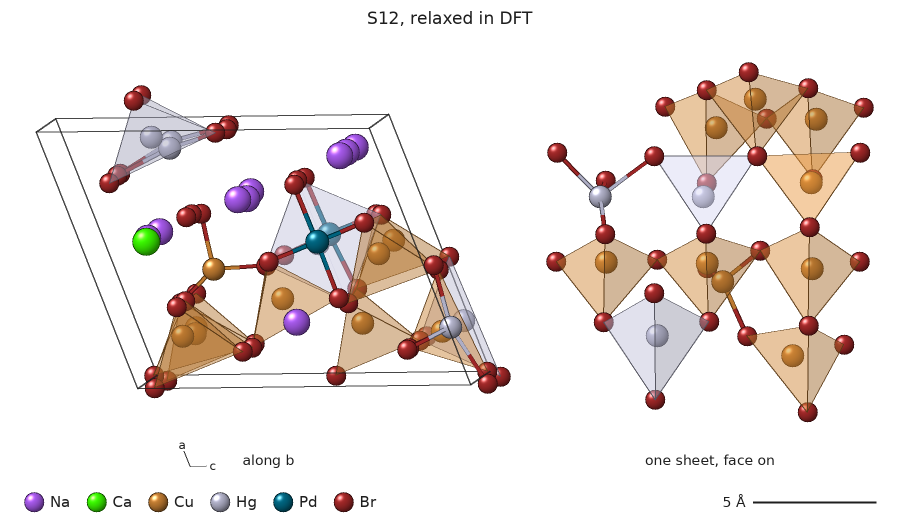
S12, relaxed in DFT, seen along b (left) and as one sheet, face on (right), with its conventional cell outlined. Polyhedra are drawn round Cu and Hg where four to nine neighbours enclose it, and the bonds of Na and Ca are left out.

Volume 27.03 Å³/atom. Energy +1.3 meV/atom above DFT's lowest, where the learned potential had +2.1 above its own lowest of these.
On the final k-mesh, 3×2×2, the largest force is 0.020 eV/Å.
The gap is 0.31 eV, and direct to within 0.005 eV.
The valence top lies at k = (0.333, 0.500, 0.000) in the calculated cell's axes, and is 78% Cu d and 18% Br p. Its inverse masses along x, y and z are 0.01, 0.02 and 0.13 per electron mass.
The conduction bottom lies at k = (0.000, 0.500, 0.500) in the calculated cell's axes, and is 48% Pd d, 37% Br p and 10% Cu d. Its inverse masses along x, y and z are 0.09, 0.00 and -0.01 per electron mass.
The relaxation and the bands in r²SCAN+rVV10 took 5184 s on 60 CPU cores (Intel(R) Xeon(R) Processor), not counting earlier runs of it.
In our DFT code, on that code's own k-mesh, r²SCAN without rVV10 gives a gap of 0.25 eV and the hybrid with 20.7% exact exchange 1.70 eV. That share is 1/ε∞, with ε∞ = 4.82 from r²SCAN's linear response for F1-1, since this one's own ε∞ wasn't calculated. Adding the shift gives 1.75 eV.
The density of states per eV and atom, smeared by 0.1 eV, against the energy in eV from the valence top. An orbital's share counts only what lies in the atoms' spheres. Energies with no states are left out. Columns: total, Ca d, Cu d, Br p, Br d, Pd d, Hg s, Hg d.
-8.0: 0.05 0.00 0.00 0.01 0.00 0.00 0.00 0.04
-7.8: 0.16 0.00 0.00 0.02 0.00 0.00 0.00 0.11
-7.6: 0.57 0.00 0.00 0.03 0.00 0.00 0.00 0.45
-7.4: 1.23 0.00 0.00 0.06 0.00 0.00 0.00 0.97
-7.2: 1.63 0.00 0.00 0.05 0.00 0.00 0.00 1.34
-7.0: 0.87 0.00 0.00 0.02 0.00 0.00 0.00 0.73
-6.8: 0.12 0.00 0.00 0.00 0.00 0.00 0.00 0.11
-6.4: 0.02 0.00 0.00 0.00 0.00 0.00 0.00 0.00
-6.2: 0.20 0.00 0.00 0.06 0.00 0.00 0.02 0.01
-6.0: 0.24 0.00 0.00 0.08 0.00 0.01 0.02 0.01
-5.8: 0.34 0.00 0.01 0.11 0.00 0.01 0.03 0.02
-5.6: 0.38 0.00 0.01 0.13 0.00 0.01 0.03 0.01
-5.4: 0.45 0.00 0.01 0.16 0.00 0.04 0.02 0.01
-5.2: 0.53 0.00 0.01 0.19 0.00 0.07 0.01 0.01
-5.0: 0.51 0.00 0.02 0.20 0.00 0.04 0.01 0.01
-4.8: 0.47 0.00 0.02 0.19 0.00 0.02 0.00 0.01
-4.6: 0.58 0.00 0.03 0.25 0.00 0.01 0.00 0.01
-4.4: 1.01 0.00 0.06 0.46 0.00 0.02 0.00 0.01
-4.2: 1.15 0.00 0.09 0.53 0.00 0.03 0.00 0.01
-4.0: 1.16 0.00 0.10 0.54 0.00 0.02 0.00 0.02
-3.8: 1.14 0.00 0.11 0.53 0.00 0.02 0.00 0.02
-3.6: 1.10 0.00 0.11 0.52 0.00 0.02 0.00 0.02
-3.4: 1.13 0.00 0.10 0.54 0.00 0.02 0.00 0.02
-3.2: 1.16 0.00 0.10 0.58 0.00 0.02 0.00 0.02
-3.0: 1.15 0.00 0.08 0.59 0.00 0.02 0.00 0.02
-2.8: 1.13 0.00 0.08 0.59 0.00 0.02 0.00 0.03
-2.6: 1.20 0.00 0.08 0.63 0.00 0.02 0.00 0.03
-2.4: 1.18 0.00 0.09 0.61 0.00 0.04 0.00 0.04
-2.2: 0.84 0.00 0.08 0.38 0.00 0.10 0.00 0.03
-2.0: 0.62 0.00 0.09 0.20 0.00 0.16 0.00 0.01
-1.8: 0.70 0.00 0.25 0.13 0.00 0.17 0.00 0.01
-1.6: 0.90 0.00 0.54 0.11 0.00 0.11 0.00 0.01
-1.4: 0.97 0.00 0.69 0.09 0.00 0.06 0.00 0.00
-1.2: 1.15 0.00 0.87 0.11 0.00 0.03 0.00 0.01
-1.0: 1.11 0.00 0.82 0.13 0.00 0.02 0.00 0.01
-0.8: 1.04 0.00 0.77 0.12 0.00 0.02 0.00 0.00
-0.6: 0.94 0.00 0.67 0.12 0.00 0.02 0.00 0.00
-0.4: 0.61 0.00 0.42 0.09 0.00 0.02 0.00 0.00
-0.2: 0.31 0.00 0.22 0.05 0.00 0.00 0.00 0.00
0.0: 0.15 0.00 0.10 0.02 0.00 0.00 0.00 0.00
0.2: 0.08 0.00 0.02 0.02 0.00 0.03 0.00 0.00
0.4: 0.18 0.00 0.01 0.06 0.00 0.07 0.00 0.00
0.6: 0.08 0.00 0.00 0.02 0.00 0.03 0.00 0.00
0.8: 0.06 0.00 0.01 0.02 0.00 0.00 0.01 0.00
1.0: 0.17 0.00 0.02 0.05 0.00 0.00 0.04 0.00
1.2: 0.21 0.00 0.02 0.07 0.00 0.00 0.05 0.00
1.4: 0.06 0.00 0.00 0.02 0.00 0.00 0.01 0.00
1.6: 0.12 0.00 0.00 0.04 0.00 0.00 0.03 0.00
1.8: 0.13 0.00 0.00 0.05 0.00 0.00 0.03 0.01
2.0: 0.15 0.00 0.00 0.05 0.00 0.00 0.03 0.01
2.2: 0.04 0.00 0.00 0.01 0.00 0.00 0.01 0.00
2.8: 0.03 0.00 0.00 0.00 0.00 0.00 0.00 0.00
3.0: 0.07 0.00 0.00 0.01 0.00 0.00 0.00 0.00
3.2: 0.05 0.00 0.00 0.01 0.00 0.00 0.00 0.00
3.4: 0.04 0.00 0.00 0.00 0.00 0.00 0.00 0.00
3.6: 0.19 0.00 0.00 0.02 0.01 0.00 0.00 0.00
3.8: 0.24 0.01 0.00 0.02 0.01 0.00 0.00 0.00
4.0: 0.38 0.06 0.00 0.03 0.01 0.00 0.00 0.00
4.2: 0.45 0.08 0.00 0.04 0.02 0.00 0.00 0.00
4.4: 0.44 0.04 0.00 0.04 0.02 0.00 0.00 0.00
4.6: 0.47 0.02 0.01 0.05 0.02 0.00 0.00 0.00
4.8: 0.42 0.02 0.01 0.04 0.02 0.00 0.00 0.00
5.0: 0.54 0.02 0.01 0.05 0.03 0.00 0.00 0.00
5.2: 0.57 0.03 0.01 0.05 0.03 0.00 0.00 0.00
5.4: 0.59 0.04 0.01 0.05 0.04 0.00 0.00 0.00
5.6: 0.61 0.04 0.01 0.05 0.04 0.00 0.00 0.00
5.8: 0.59 0.03 0.01 0.05 0.04 0.00 0.00 0.00
6.0: 0.57 0.02 0.01 0.05 0.04 0.00 0.00 0.00
6.2: 0.58 0.02 0.01 0.05 0.04 0.00 0.00 0.00
6.4: 0.57 0.01 0.01 0.05 0.04 0.00 0.00 0.00
6.6: 0.57 0.01 0.01 0.05 0.05 0.00 0.00 0.00
6.8: 0.61 0.01 0.01 0.06 0.05 0.00 0.00 0.00

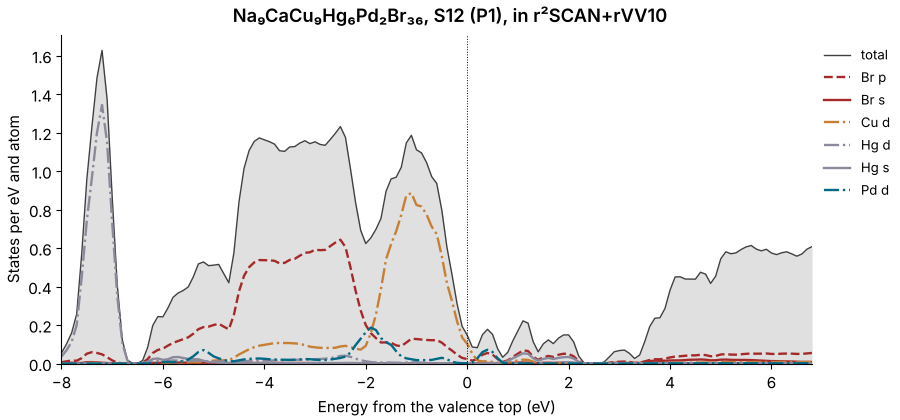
Density of states of S12, smeared by 0.1 eV. The gap on the k-mesh is 0.31 eV. The valence top has most weight on Cu d, and the conduction bottom on Pd d. No bands along a path were calculated for this cell of 63 atoms.

S1261, an ordered state, has 63 atoms in the cell that was calculated.
Relaxed:
P1; a 10.617, b 11.316, c 16.666, α 71.8, β 73.8, γ 66.1
Na 0.145 0.946 0.101
Na 0.390 0.402 0.781
Na 0.742 0.805 0.585
Na 0.497 0.589 0.091
Na 0.702 0.076 0.762
Na 0.025 0.478 0.430
Na 0.943 0.270 0.249
Na 0.125 0.756 0.902
Na 0.399 0.154 0.596
Ca 0.499 0.506 0.491
Cu 0.864 0.881 0.338
Cu 0.400 0.742 0.641
Cu 0.383 0.530 0.315
Cu 0.520 0.737 0.848
Cu 0.594 0.967 0.975
Cu 0.759 0.403 0.653
Cu 0.660 0.121 0.319
Cu 0.763 0.743 0.810
Cu 0.116 0.024 0.653
Hg 0.126 0.344 0.018
Hg 0.693 0.887 0.169
Hg 0.852 0.164 0.507
Hg 0.907 0.378 0.836
Hg 0.185 0.824 0.466
Hg 0.424 0.267 0.165
Pd 0.262 0.072 0.841
Pd 0.065 0.592 0.172
Br 0.222 0.144 0.135
Br 0.966 0.216 0.982
Br 0.414 0.714 0.346
Br 0.217 0.670 0.216
Br 0.397 0.650 0.789
Br 0.256 0.639 0.605
Br 0.653 0.101 0.046
Br 0.423 0.135 0.892
Br 0.669 0.069 0.468
Br 0.473 0.073 0.294
Br 0.900 0.597 0.714
Br 0.644 0.613 0.564
Br 0.525 0.820 0.107
Br 0.319 0.854 0.947
Br 0.773 0.395 0.395
Br 0.579 0.376 0.239
Br 0.707 0.310 0.802
Br 0.567 0.283 0.630
Br 0.985 0.807 0.072
Br 0.814 0.858 0.888
Br 0.983 0.737 0.452
Br 0.765 0.741 0.312
Br 0.205 0.284 0.735
Br 0.984 0.279 0.582
Br 0.913 0.517 0.125
Br 0.687 0.569 0.933
Br 0.098 0.069 0.386
Br 0.884 0.058 0.222
Br 0.087 0.022 0.798
Br 0.937 0.952 0.633
Br 0.368 0.451 0.033
Br 0.108 0.518 0.880
Br 0.319 0.398 0.457
Br 0.141 0.381 0.277
Br 0.569 0.916 0.725
Br 0.329 0.960 0.554
Na has 5 or 6 Br at 2.77–3.42 Å (uncounted ones from 3.43); Ca has 6 Br at 2.84–2.96 Å; Cu has 3 or 4 Br at 2.34–2.68 Å; Hg has 2 to 6 Br at 2.51–3.18 Å (uncounted ones from 3.05); Pd has 4 Br at 2.45–2.50 Å; Cu–Cu contacts of 2.49 Å.
By those neighbours, the Na polyhedra share corners, edges and faces with one another and form sheets; no two Ca share an anion; the Cu polyhedra share corners and edges with one another and form isolated groups and chains; the Hg polyhedra share corners with one another and form isolated groups; no two Pd share an anion. All the bonds between cations and anions together form a three-dimensional network.
Volume 27.16 Å³/atom. Energy +15.3 meV/atom above DFT's lowest, where the learned potential had +12.4 above its own lowest of these.
On the final k-mesh, 3×3×2, the largest force is 0.030 eV/Å.
The gap is 0.52 eV, and the smallest direct one 0.54 eV.
The valence top lies at k = (0.000, 0.000, 0.000) in the calculated cell's axes, and is 79% Cu d and 18% Br p. Its inverse masses along x, y and z are 0.18, 0.59 and 0.03 per electron mass.
The conduction bottom lies at k = (0.000, 0.333, 0.000) in the calculated cell's axes, and is 50% Pd d, 37% Br p and 6% Cu d. Its inverse masses along x, y and z are 0.14, 0.18 and 0.08 per electron mass.
The relaxation and the bands in r²SCAN+rVV10 took 182.97 CPU core-hours.
In our DFT code, on that code's own k-mesh, r²SCAN without rVV10 gives a gap of 0.54 eV and the hybrid with 20.7% exact exchange 2.15 eV. That share is 1/ε∞, with ε∞ = 4.82 from r²SCAN's linear response for F1-1, since this one's own ε∞ wasn't calculated. Adding the shift gives 2.14 eV.

S15, an ordered state, has 63 atoms in the cell that was calculated.
Its relaxation, from the learned potential's structure, with the volume in Å³/atom, the pressure in GPa, the largest force in eV/Å and the energy in meV/atom above the last step's:
27.668 +0.26 0.435 +8.61
27.118 +0.58 0.438 +8.44
27.210 +0.36 0.267 +4.94
27.234 +0.22 0.281 +3.56
27.219 +0.28 0.387 +2.60
27.219 +0.27 0.388 +2.60
27.767 -0.06 0.383 +2.98
27.240 +0.19 0.287 +1.25
27.255 +0.29 0.227 +0.44
27.486 -0.08 0.490 +0.76
27.687 -0.28 0.140 +0.91
27.451 -0.10 0.064 +0.13
27.357 -0.02 0.114 +0.08
27.318 +0.06 0.048 +0.01
27.342 +0.12 0.023 +0.01
27.444 0.00 0.075 +0.10
27.318 +0.01 0.048 +0.01
27.867 -0.31 0.045 +0.68
27.259 +0.04 0.015 0.00
Relaxed:
P1; a 11.984, b 12.447, c 13.995, α 106.0, β 104.9, γ 111.2
Na 0.885 0.081 0.865
Na 0.878 0.409 0.868
Na 0.387 0.566 0.845
Na 0.235 0.764 0.528
Na 0.750 0.929 0.525
Na 0.722 0.243 0.515
Na 0.890 0.738 0.846
Na 0.566 0.072 0.179
Na 0.557 0.415 0.172
Ca 0.557 0.743 0.192
Cu 0.519 0.620 0.463
Cu 0.535 0.178 0.883
Cu 0.212 0.133 0.687
Cu 0.434 0.291 0.315
Cu 0.188 0.784 0.180
Cu 0.316 0.519 0.501
Cu 0.187 0.464 0.200
Cu 0.184 0.384 0.950
Cu 0.195 0.114 0.182
Hg 0.549 0.375 0.693
Hg 0.981 0.928 0.331
Hg 0.923 0.232 0.340
Hg 0.899 0.570 0.364
Hg 0.209 0.723 0.993
Hg 0.206 0.058 0.982
Pd 0.552 0.082 0.690
Pd 0.563 0.744 0.680
Br 0.985 0.989 0.020
Br 0.777 0.157 0.691
Br 0.490 0.805 0.525
Br 0.003 0.986 0.534
Br 0.015 0.342 0.020
Br 0.780 0.478 0.689
Br 0.472 0.129 0.532
Br 0.992 0.327 0.538
Br 0.980 0.667 0.026
Br 0.787 0.828 0.688
Br 0.460 0.431 0.490
Br 0.996 0.671 0.561
Br 0.337 0.657 0.672
Br 0.130 0.805 0.341
Br 0.808 0.474 0.167
Br 0.317 0.677 0.221
Br 0.334 0.018 0.702
Br 0.135 0.152 0.340
Br 0.784 0.788 0.148
Br 0.321 0.003 0.211
Br 0.311 0.328 0.672
Br 0.134 0.486 0.357
Br 0.802 0.139 0.142
Br 0.298 0.327 0.184
Br 0.647 0.317 0.341
Br 0.423 0.491 0.022
Br 0.137 0.162 0.835
Br 0.641 0.387 0.900
Br 0.649 0.657 0.356
Br 0.461 0.816 0.019
Br 0.124 0.490 0.832
Br 0.630 0.684 0.830
Br 0.667 0.995 0.349
Br 0.460 0.160 0.024
Br 0.146 0.823 0.842
Br 0.622 0.029 0.848
Na has 6 Br at 2.81–3.18 Å; Ca has 6 Br at 2.84–2.93 Å; Cu has 3 or 4 Br at 2.35–2.61 Å; Hg has 2 to 5 Br at 2.43–3.13 Å (uncounted ones from 3.04); Pd has 4 Br at 2.46–2.53 Å.
By those neighbours, the Na polyhedra share corners and edges with one another and form a three-dimensional network; no two Ca share an anion; the Cu polyhedra share corners with one another and form chains; the Hg polyhedra share corners with one another and form isolated groups; no two Pd share an anion. All the bonds between cations and anions together form a three-dimensional network.

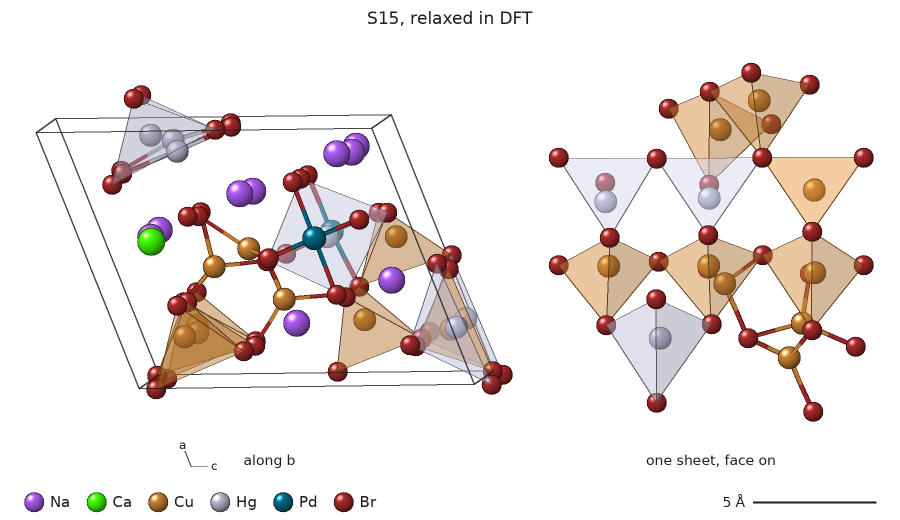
S15, relaxed in DFT, seen along b (left) and as one sheet, face on (right), with its conventional cell outlined. Polyhedra are drawn round Cu and Hg where four to nine neighbours enclose it, and the bonds of Na and Ca are left out.

Volume 27.26 Å³/atom. Energy +1.8 meV/atom above DFT's lowest, where the learned potential had +2.2 above its own lowest of these.
On the final k-mesh, 3×2×2, the largest force is 0.021 eV/Å.
The gap is 0.30 eV, and the smallest direct one 0.31 eV.
The valence top lies at k = (0.333, 0.500, 0.000) in the calculated cell's axes, and is 80% Cu d and 17% Br p. Its inverse masses along x, y and z are 0.01, 0.04 and 0.11 per electron mass.
The conduction bottom lies at k = (0.000, 0.500, 0.500) in the calculated cell's axes, and is 52% Pd d, 40% Br p and 4% Cu d. Its inverse masses along x, y and z are 0.07, 0.05 and 0.01 per electron mass.
The relaxation and the bands in r²SCAN+rVV10 took 5621 s on 60 CPU cores (Intel(R) Xeon(R) Processor), not counting earlier runs of it.
In our DFT code, on that code's own k-mesh, r²SCAN without rVV10 gives a gap of 0.30 eV and the hybrid with 20.7% exact exchange 1.92 eV. That share is 1/ε∞, with ε∞ = 4.82 from r²SCAN's linear response for F1-1, since this one's own ε∞ wasn't calculated. Adding the shift gives 1.92 eV.
The density of states per eV and atom, smeared by 0.1 eV, against the energy in eV from the valence top. An orbital's share counts only what lies in the atoms' spheres. Energies with no states are left out. Columns: total, Ca d, Cu d, Br p, Br d, Pd d, Hg d.
-8.0: 0.12 0.00 0.00 0.01 0.00 0.00 0.08
-7.8: 0.12 0.00 0.00 0.01 0.00 0.00 0.08
-7.6: 0.63 0.00 0.00 0.04 0.00 0.00 0.49
-7.4: 1.08 0.00 0.00 0.05 0.00 0.00 0.86
-7.2: 1.59 0.00 0.00 0.05 0.00 0.00 1.31
-7.0: 1.00 0.00 0.00 0.02 0.00 0.00 0.85
-6.8: 0.12 0.00 0.00 0.00 0.00 0.00 0.10
-6.4: 0.01 0.00 0.00 0.00 0.00 0.00 0.00
-6.2: 0.14 0.00 0.00 0.04 0.00 0.00 0.01
-6.0: 0.35 0.00 0.01 0.11 0.00 0.01 0.02
-5.8: 0.37 0.00 0.01 0.12 0.00 0.01 0.01
-5.6: 0.39 0.00 0.01 0.13 0.00 0.02 0.01
-5.4: 0.57 0.00 0.01 0.19 0.00 0.08 0.01
-5.2: 0.46 0.00 0.01 0.16 0.00 0.05 0.02
-5.0: 0.45 0.00 0.01 0.17 0.00 0.03 0.01
-4.8: 0.46 0.00 0.02 0.19 0.00 0.02 0.01
-4.6: 0.59 0.00 0.03 0.26 0.00 0.02 0.01
-4.4: 0.96 0.00 0.06 0.43 0.00 0.02 0.01
-4.2: 1.12 0.00 0.08 0.51 0.00 0.03 0.01
-4.0: 1.12 0.00 0.09 0.52 0.00 0.02 0.02
-3.8: 1.12 0.00 0.10 0.53 0.00 0.02 0.02
-3.6: 1.05 0.00 0.10 0.50 0.00 0.02 0.02
-3.4: 1.13 0.00 0.10 0.54 0.00 0.03 0.02
-3.2: 1.11 0.00 0.10 0.54 0.00 0.04 0.02
-3.0: 1.19 0.00 0.09 0.60 0.00 0.03 0.02
-2.8: 1.31 0.00 0.09 0.67 0.00 0.03 0.03
-2.6: 1.28 0.00 0.08 0.68 0.00 0.03 0.03
-2.4: 1.13 0.00 0.09 0.58 0.00 0.04 0.04
-2.2: 0.88 0.00 0.09 0.38 0.00 0.12 0.03
-2.0: 0.70 0.00 0.13 0.23 0.00 0.15 0.01
-1.8: 0.77 0.00 0.29 0.16 0.00 0.16 0.01
-1.6: 0.76 0.00 0.45 0.11 0.00 0.08 0.01
-1.4: 0.82 0.00 0.63 0.07 0.00 0.02 0.00
-1.2: 1.30 0.00 1.00 0.12 0.00 0.03 0.01
-1.0: 1.01 0.00 0.76 0.11 0.00 0.02 0.01
-0.8: 1.04 0.00 0.78 0.12 0.00 0.02 0.00
-0.6: 0.87 0.00 0.64 0.11 0.00 0.02 0.00
-0.4: 0.65 0.00 0.46 0.09 0.00 0.02 0.00
-0.2: 0.30 0.00 0.21 0.05 0.00 0.00 0.00
0.0: 0.14 0.00 0.10 0.02 0.00 0.00 0.00
0.2: 0.11 0.00 0.02 0.03 0.00 0.04 0.00
0.4: 0.21 0.00 0.01 0.07 0.00 0.08 0.00
0.6: 0.02 0.00 0.00 0.01 0.00 0.00 0.00
0.8: 0.06 0.00 0.01 0.02 0.00 0.00 0.00
1.0: 0.16 0.00 0.02 0.05 0.00 0.00 0.00
1.2: 0.09 0.00 0.01 0.03 0.00 0.00 0.00
1.4: 0.13 0.00 0.00 0.04 0.00 0.00 0.00
1.6: 0.16 0.00 0.00 0.05 0.00 0.00 0.00
1.8: 0.07 0.00 0.00 0.02 0.00 0.00 0.00
2.0: 0.20 0.00 0.00 0.07 0.00 0.00 0.01
2.2: 0.07 0.00 0.00 0.02 0.00 0.00 0.00
2.6: 0.01 0.00 0.00 0.00 0.00 0.00 0.00
2.8: 0.05 0.00 0.00 0.01 0.00 0.00 0.00
3.0: 0.07 0.00 0.00 0.01 0.00 0.00 0.00
3.2: 0.13 0.00 0.01 0.02 0.00 0.00 0.00
3.4: 0.07 0.00 0.00 0.01 0.00 0.00 0.00
3.6: 0.14 0.00 0.00 0.01 0.00 0.00 0.00
3.8: 0.26 0.02 0.00 0.02 0.01 0.00 0.00
4.0: 0.40 0.07 0.00 0.03 0.01 0.00 0.00
4.2: 0.41 0.07 0.00 0.03 0.02 0.00 0.00
4.4: 0.44 0.04 0.01 0.04 0.02 0.00 0.00
4.6: 0.46 0.02 0.01 0.05 0.02 0.00 0.00
4.8: 0.46 0.02 0.01 0.04 0.02 0.00 0.00
5.0: 0.51 0.02 0.01 0.04 0.03 0.00 0.00
5.2: 0.51 0.03 0.01 0.04 0.03 0.00 0.00
5.4: 0.58 0.05 0.01 0.05 0.03 0.00 0.00
5.6: 0.62 0.04 0.01 0.05 0.04 0.00 0.00
5.8: 0.57 0.03 0.01 0.05 0.04 0.00 0.00
6.0: 0.56 0.02 0.01 0.05 0.04 0.00 0.00
6.2: 0.58 0.01 0.01 0.05 0.04 0.00 0.00
6.4: 0.56 0.01 0.01 0.05 0.04 0.00 0.00
6.6: 0.59 0.01 0.01 0.05 0.05 0.00 0.00

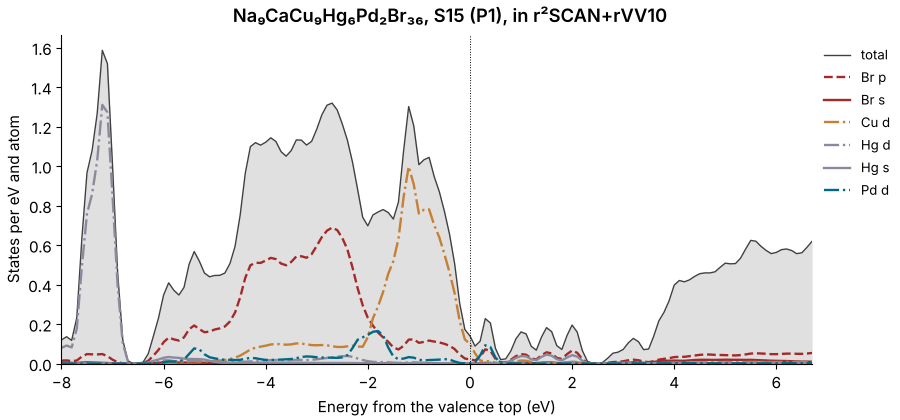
Density of states of S15, smeared by 0.1 eV. The gap on the k-mesh is 0.30 eV. The valence top has most weight on Cu d, and the conduction bottom on Pd d. No bands along a path were calculated for this cell of 63 atoms.

S174, an ordered state, has 63 atoms in the cell that was calculated.
Its relaxation, from the learned potential's structure, with the volume in Å³/atom, the pressure in GPa, the largest force in eV/Å and the energy in meV/atom above the last step's:
27.511 +0.27 0.478 +9.32
26.964 +0.66 0.474 +9.30
27.080 +0.41 0.281 +5.53
27.159 +0.23 0.190 +4.18
27.196 +0.07 0.119 +3.43
27.166 +0.05 0.139 +2.99
27.166 +0.06 0.139 +2.99
27.713 -0.35 0.120 +3.60
27.149 +0.06 0.107 +2.49
27.135 +0.03 0.270 +2.20
27.134 +0.04 0.314 +1.69
27.143 +0.03 0.388 +1.56
27.202 -0.01 0.172 +1.35
27.152 +0.03 0.153 +1.10
27.172 +0.01 0.131 +0.97
27.187 -0.11 0.222 +0.58
27.179 -0.06 0.534 +0.87
27.164 0.00 0.118 +0.31
27.216 -0.02 0.266 +0.36
27.189 -0.05 0.112 +0.10
27.183 -0.08 0.119 +0.12
27.140 +0.04 0.070 +0.02
27.176 -0.02 0.025 0.00
Relaxed:
P1; a 11.994, b 12.221, c 14.213, α 106.8, β 105.1, γ 110.4
Na 0.890 0.081 0.854
Na 0.723 0.574 0.512
Na 0.382 0.584 0.850
Na 0.245 0.750 0.520
Na 0.732 0.913 0.519
Na 0.723 0.235 0.515
Na 0.893 0.737 0.858
Na 0.560 0.072 0.175
Na 0.232 0.408 0.509
Ca 0.557 0.736 0.190
Cu 0.526 0.169 0.876
Cu 0.218 0.126 0.684
Cu 0.435 0.249 0.331
Cu 0.203 0.800 0.219
Cu 0.309 0.270 0.015
Cu 0.214 0.475 0.222
Cu 0.196 0.400 0.945
Cu 0.183 0.119 0.177
Cu 0.193 0.689 0.937
Hg 0.879 0.441 0.978
Hg 0.548 0.385 0.663
Hg 0.945 0.924 0.337
Hg 0.903 0.237 0.327
Hg 0.905 0.583 0.346
Hg 0.212 0.029 0.994
Pd 0.556 0.075 0.687
Pd 0.563 0.734 0.683
Br 0.978 0.996 0.019
Br 0.778 0.153 0.689
Br 0.490 0.774 0.525
Br 0.000 0.013 0.541
Br 0.044 0.353 0.030
Br 0.791 0.483 0.686
Br 0.476 0.122 0.532
Br 0.986 0.329 0.527
Br 0.046 0.691 0.032
Br 0.787 0.816 0.690
Br 0.459 0.426 0.477
Br 0.997 0.673 0.546
Br 0.343 0.664 0.679
Br 0.124 0.821 0.356
Br 0.787 0.476 0.150
Br 0.334 0.691 0.241
Br 0.338 0.007 0.698
Br 0.115 0.149 0.330
Br 0.786 0.802 0.141
Br 0.325 0.019 0.223
Br 0.326 0.334 0.686
Br 0.117 0.485 0.348
Br 0.787 0.141 0.130
Br 0.319 0.339 0.196
Br 0.662 0.324 0.348
Br 0.431 0.484 0.013
Br 0.142 0.154 0.832
Br 0.635 0.377 0.879
Br 0.686 0.677 0.353
Br 0.429 0.806 0.029
Br 0.111 0.470 0.815
Br 0.631 0.678 0.835
Br 0.673 0.998 0.345
Br 0.471 0.182 0.027
Br 0.143 0.814 0.836
Br 0.635 0.035 0.848
Na has 6 Br at 2.82–3.03 Å; Ca has 6 Br at 2.86–2.92 Å; Cu has 4 Br at 2.37–2.77 Å; Hg has 2 to 5 Br at 2.46–3.01 Å (uncounted ones from 3.08); Pd has 4 Br at 2.45–2.52 Å.
By those neighbours, the Na polyhedra share corners and edges with one another and form a three-dimensional network; no two Ca share an anion; the Cu polyhedra share corners and edges with one another and form chains; the Hg polyhedra share corners with one another and form isolated groups; no two Pd share an anion. All the bonds between cations and anions together form a three-dimensional network.

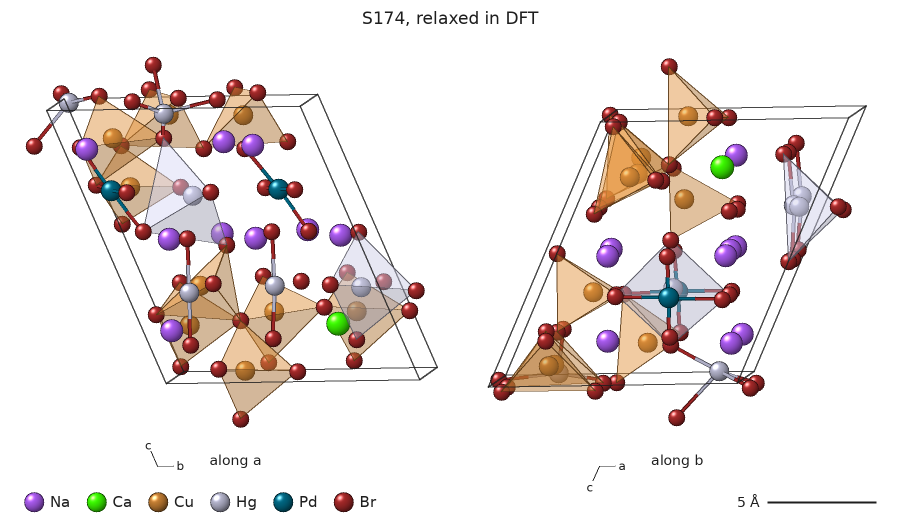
S174, relaxed in DFT, seen along a (left) and along b (right), with its conventional cell outlined. Polyhedra are drawn round Cu and Hg where four to nine neighbours enclose it, and the bonds of Na and Ca are left out.

Volume 27.18 Å³/atom. Energy +4.1 meV/atom above DFT's lowest, where the learned potential had +5.7 above its own lowest of these.
On the final k-mesh, 3×3×2, the largest force is 0.026 eV/Å.
The gap is 0.56 eV, and the smallest direct one 0.57 eV.
The valence top lies at k = (0.333, 0.000, 0.000) in the calculated cell's axes, and is 78% Cu d and 19% Br p. Its inverse masses along x, y and z are 0.10, 0.61 and 0.06 per electron mass.
The conduction bottom lies at k = (0.000, 0.000, 0.500) in the calculated cell's axes, and is 47% Pd d, 38% Br p and 9% Cu d. Its inverse masses along x, y and z are 0.21, 0.08 and 0.02 per electron mass.
The relaxation and the bands in r²SCAN+rVV10 took 345.98 CPU core-hours.
In our DFT code, on that code's own k-mesh, r²SCAN without rVV10 gives a gap of 0.56 eV and the hybrid with 20.7% exact exchange 2.10 eV. That share is 1/ε∞, with ε∞ = 4.82 from r²SCAN's linear response for F1-1, since this one's own ε∞ wasn't calculated. Adding the shift gives 2.10 eV.
The density of states per eV and atom, smeared by 0.1 eV, against the energy in eV from the valence top. An orbital's share counts only what lies in the atoms' spheres. Energies with no states are left out. Columns: total, Ca d, Cu d, Br p, Pd d, Hg d.
-8.0: 0.12 0.00 0.00 0.01 0.00 0.08
-7.8: 0.30 0.00 0.00 0.03 0.00 0.20
-7.6: 0.46 0.00 0.00 0.04 0.00 0.34
-7.4: 0.73 0.00 0.00 0.04 0.00 0.56
-7.2: 1.28 0.00 0.00 0.04 0.00 1.06
-7.0: 1.23 0.00 0.00 0.03 0.00 1.03
-6.8: 0.61 0.00 0.00 0.01 0.00 0.52
-6.6: 0.04 0.00 0.00 0.00 0.00 0.03
-6.4: 0.02 0.00 0.00 0.01 0.00 0.00
-6.2: 0.13 0.00 0.00 0.03 0.00 0.01
-6.0: 0.10 0.00 0.00 0.03 0.00 0.01
-5.8: 0.30 0.00 0.00 0.09 0.01 0.02
-5.6: 0.34 0.00 0.01 0.11 0.01 0.02
-5.4: 0.31 0.00 0.01 0.10 0.00 0.02
-5.2: 0.41 0.00 0.01 0.14 0.03 0.02
-5.0: 0.63 0.00 0.01 0.23 0.07 0.01
-4.8: 0.68 0.00 0.02 0.27 0.06 0.01
-4.6: 0.49 0.00 0.02 0.21 0.02 0.01
-4.4: 0.64 0.00 0.04 0.29 0.01 0.01
-4.2: 0.93 0.00 0.07 0.42 0.02 0.01
-4.0: 1.12 0.00 0.08 0.52 0.02 0.02
-3.8: 1.23 0.00 0.10 0.58 0.02 0.02
-3.6: 1.13 0.00 0.09 0.54 0.03 0.02
-3.4: 1.02 0.00 0.09 0.48 0.03 0.02
-3.2: 1.11 0.00 0.11 0.53 0.03 0.02
-3.0: 1.14 0.00 0.10 0.56 0.03 0.02
-2.8: 1.14 0.00 0.08 0.57 0.03 0.02
-2.6: 1.15 0.00 0.07 0.60 0.02 0.02
-2.4: 1.16 0.00 0.07 0.62 0.02 0.03
-2.2: 1.08 0.00 0.08 0.57 0.02 0.03
-2.0: 0.77 0.00 0.12 0.35 0.04 0.02
-1.8: 0.72 0.00 0.25 0.21 0.09 0.01
-1.6: 0.86 0.00 0.36 0.17 0.16 0.01
-1.4: 0.76 0.00 0.34 0.11 0.18 0.01
-1.2: 0.86 0.00 0.58 0.09 0.08 0.00
-1.0: 1.16 0.00 0.86 0.10 0.06 0.00
-0.8: 1.30 0.00 1.01 0.12 0.03 0.00
-0.6: 1.01 0.00 0.75 0.12 0.02 0.00
-0.4: 0.83 0.00 0.60 0.11 0.02 0.00
-0.2: 0.66 0.00 0.47 0.09 0.01 0.00
0.0: 0.33 0.00 0.23 0.05 0.00 0.00
0.2: 0.02 0.00 0.01 0.00 0.00 0.00
0.4: 0.03 0.00 0.00 0.01 0.01 0.00
0.6: 0.17 0.00 0.01 0.05 0.05 0.00
0.8: 0.25 0.00 0.02 0.08 0.06 0.00
1.0: 0.15 0.00 0.01 0.05 0.01 0.00
1.2: 0.05 0.00 0.00 0.02 0.00 0.00
1.4: 0.08 0.00 0.00 0.03 0.00 0.00
1.6: 0.16 0.00 0.00 0.05 0.00 0.00
1.8: 0.10 0.00 0.00 0.03 0.00 0.00
2.0: 0.20 0.00 0.00 0.07 0.00 0.01
2.2: 0.08 0.00 0.00 0.03 0.00 0.00
3.2: 0.05 0.00 0.00 0.01 0.00 0.00
3.4: 0.19 0.00 0.01 0.03 0.00 0.00
3.6: 0.08 0.00 0.00 0.01 0.00 0.00
3.8: 0.10 0.00 0.00 0.01 0.00 0.00
4.0: 0.30 0.01 0.00 0.03 0.00 0.00
4.2: 0.42 0.04 0.01 0.04 0.00 0.00
4.4: 0.48 0.07 0.01 0.04 0.00 0.00
4.6: 0.43 0.06 0.00 0.04 0.00 0.00
4.8: 0.44 0.03 0.01 0.04 0.00 0.00
5.0: 0.41 0.02 0.01 0.04 0.00 0.00
5.2: 0.48 0.02 0.01 0.04 0.00 0.00
5.4: 0.54 0.03 0.01 0.04 0.00 0.00
5.6: 0.60 0.04 0.01 0.05 0.00 0.00
5.8: 0.63 0.04 0.01 0.05 0.00 0.00
6.0: 0.58 0.04 0.01 0.05 0.00 0.00

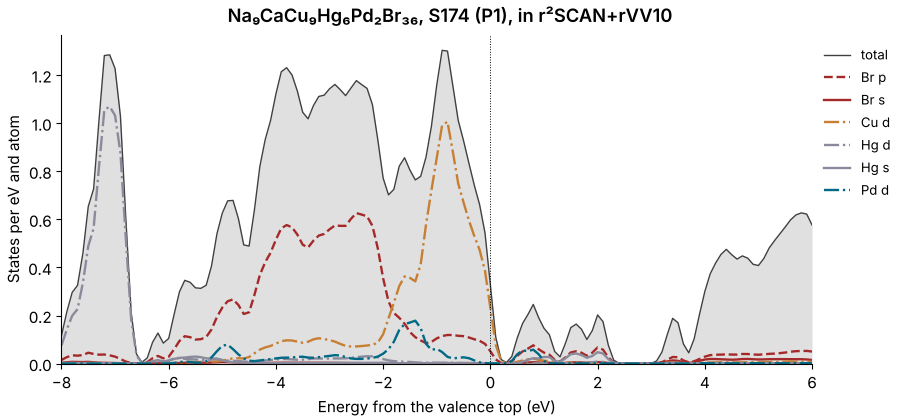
Density of states of S174, smeared by 0.1 eV. The gap on the k-mesh is 0.56 eV. The valence top has most weight on Cu d, and the conduction bottom on Pd d. No bands along a path were calculated for this cell of 63 atoms.

S439, an ordered state, has 63 atoms in the cell that was calculated.
Relaxed:
P1; a 12.024, b 12.247, c 14.129, α 106.4, β 105.1, γ 110.6
Na 0.878 0.069 0.870
Na 0.884 0.409 0.869
Na 0.723 0.577 0.533
Na 0.382 0.573 0.847
Na 0.226 0.744 0.507
Na 0.735 0.906 0.522
Na 0.738 0.238 0.525
Na 0.237 0.084 0.495
Na 0.560 0.074 0.188
Ca 0.546 0.726 0.194
Cu 0.510 0.167 0.878
Cu 0.294 0.178 0.768
Cu 0.473 0.341 0.316
Cu 0.182 0.785 0.181
Cu 0.331 0.540 0.493
Cu 0.555 0.372 0.031
Cu 0.188 0.456 0.198
Cu 0.171 0.365 0.947
Cu 0.169 0.100 0.167
Hg 0.562 0.425 0.693
Hg 0.918 0.907 0.325
Hg 0.922 0.241 0.342
Hg 0.876 0.572 0.344
Hg 0.194 0.721 0.988
Hg 0.184 0.024 0.980
Pd 0.557 0.072 0.692
Pd 0.555 0.735 0.680
Br 0.964 0.968 0.015
Br 0.780 0.145 0.698
Br 0.478 0.772 0.518
Br 0.996 0.998 0.529
Br 0.010 0.333 0.022
Br 0.793 0.480 0.692
Br 0.491 0.122 0.536
Br 0.999 0.334 0.540
Br 0.980 0.667 0.026
Br 0.779 0.818 0.691
Br 0.445 0.416 0.485
Br 0.989 0.673 0.544
Br 0.329 0.651 0.669
Br 0.114 0.810 0.339
Br 0.784 0.459 0.146
Br 0.312 0.676 0.225
Br 0.334 0.003 0.691
Br 0.106 0.131 0.324
Br 0.763 0.775 0.132
Br 0.315 0.007 0.215
Br 0.317 0.322 0.684
Br 0.129 0.479 0.351
Br 0.790 0.137 0.146
Br 0.295 0.317 0.183
Br 0.668 0.330 0.358
Br 0.418 0.475 0.017
Br 0.133 0.146 0.838
Br 0.633 0.372 0.880
Br 0.660 0.652 0.352
Br 0.449 0.810 0.028
Br 0.124 0.478 0.834
Br 0.627 0.681 0.833
Br 0.669 0.988 0.350
Br 0.450 0.159 0.027
Br 0.151 0.813 0.832
Br 0.621 0.030 0.854
Na has 6 Br at 2.79–3.27 Å; Ca has 6 Br at 2.84–2.95 Å; Cu has 3 or 4 Br at 2.31–2.63 Å; Hg has 2 to 5 Br at 2.46–2.98 Å (uncounted ones from 2.99); Pd has 4 Br at 2.47–2.51 Å.
By those neighbours, the Na polyhedra share corners and edges with one another and form a three-dimensional network; no two Ca share an anion; the Cu polyhedra share corners and edges with one another and form chains; the Hg polyhedra share corners with one another and form isolated groups; no two Pd share an anion. All the bonds between cations and anions together form a three-dimensional network.
Volume 27.17 Å³/atom. Energy +6.1 meV/atom above DFT's lowest, where the learned potential had +7.9 above its own lowest of these.
On the final k-mesh, 3×3×2, the largest force is 0.023 eV/Å.
The gap is 0.27 eV, and the smallest direct one 0.27 eV.
The valence top lies at k = (0.333, 0.333, 0.000) in the calculated cell's axes, and is 80% Cu d and 17% Br p. Its inverse masses along x, y and z are 0.05, 0.06 and 0.15 per electron mass.
The conduction bottom lies at k = (0.000, 0.000, 0.000) in the calculated cell's axes, and is 52% Pd d, 38% Br p and 6% Cu d. Its inverse masses along x, y and z are 0.16, 0.00 and -0.01 per electron mass.
The relaxation and the bands in r²SCAN+rVV10 took 7343 s on 60 CPU cores (Intel(R) Xeon(R) Processor), not counting earlier runs of it.
In our DFT code, on that code's own k-mesh, r²SCAN without rVV10 gives a gap of 0.26 eV and the hybrid with 20.7% exact exchange 1.85 eV. That share is 1/ε∞, with ε∞ = 4.82 from r²SCAN's linear response for F1-1, since this one's own ε∞ wasn't calculated. Adding the shift gives 1.86 eV.

S57, an ordered state, has 63 atoms in the cell that was calculated.
Relaxed:
P1; a 11.886, b 12.359, c 14.334, α 106.6, β 105.0, γ 110.6
Na 0.979 0.791 0.872
Na 0.987 0.476 0.872
Na 0.468 0.273 0.852
Na 0.309 0.802 0.541
Na 0.796 0.622 0.528
Na 0.802 0.273 0.513
Na 0.962 0.118 0.855
Na 0.625 0.117 0.179
Na 0.576 0.742 0.148
Ca 0.638 0.446 0.182
Cu 0.935 0.820 0.393
Cu 0.345 0.712 0.882
Cu 0.471 0.559 0.700
Cu 0.880 0.980 0.330
Cu 0.112 0.002 0.381
Cu 0.003 0.779 0.224
Cu 0.764 0.561 0.948
Cu 0.017 0.064 0.221
Cu 0.752 0.252 0.928
Hg 0.034 0.415 0.219
Hg 0.150 0.328 0.703
Hg 0.422 0.429 0.350
Hg 0.434 0.106 0.337
Hg 0.470 0.796 0.359
Hg 0.749 0.922 0.944
Pd 0.139 0.617 0.690
Pd 0.128 0.957 0.691
Br 0.010 0.030 0.031
Br 0.915 0.544 0.689
Br 0.046 0.761 0.528
Br 0.548 0.535 0.548
Br 0.998 0.687 0.033
Br 0.917 0.228 0.700
Br 0.069 0.417 0.539
Br 0.552 0.198 0.531
Br 0.991 0.348 0.017
Br 0.910 0.876 0.701
Br 0.022 0.055 0.508
Br 0.576 0.886 0.552
Br 0.342 0.032 0.681
Br 0.255 0.558 0.382
Br 0.337 0.689 0.168
Br 0.917 0.574 0.242
Br 0.369 0.694 0.702
Br 0.228 0.200 0.358
Br 0.361 0.359 0.154
Br 0.903 0.202 0.234
Br 0.362 0.347 0.679
Br 0.225 0.880 0.354
Br 0.350 0.018 0.142
Br 0.845 0.848 0.158
Br 0.688 0.012 0.333
Br 0.591 0.527 0.016
Br 0.694 0.673 0.832
Br 0.257 0.524 0.905
Br 0.697 0.693 0.340
Br 0.610 0.225 0.027
Br 0.702 0.354 0.814
Br 0.209 0.157 0.847
Br 0.685 0.363 0.351
Br 0.559 0.875 0.015
Br 0.687 0.030 0.818
Br 0.218 0.822 0.845
Na has 6 Br at 2.79–3.16 Å; Ca has 6 Br at 2.83–2.96 Å; Cu has 3 or 4 Br at 2.35–2.62 Å; Hg has 2 to 4 Br at 2.43–2.99 Å (uncounted ones from 3.01); Pd has 4 Br at 2.45–2.50 Å.
By those neighbours, the Na polyhedra share corners and edges with one another and form a three-dimensional network; no two Ca share an anion; the Cu polyhedra share corners with one another and form isolated groups; the Hg polyhedra share corners with one another and form isolated groups; no two Pd share an anion. All the bonds between cations and anions together form a three-dimensional network.
Volume 27.48 Å³/atom. Energy +5.2 meV/atom above DFT's lowest, where the learned potential had +3.9 above its own lowest of these.
On the final k-mesh, 3×2×2, the largest force is 0.019 eV/Å.
The gap is 0.49 eV, and direct to within 0.005 eV.
The valence top lies at k = (0.333, 0.000, 0.000) in the calculated cell's axes, and is 81% Cu d and 17% Br p. Its inverse masses along x, y and z are 0.07, 0.33 and 0.03 per electron mass.
The conduction bottom lies at k = (0.000, 0.000, 0.000) in the calculated cell's axes, and is 49% Pd d, 38% Br p and 7% Cu d. Its inverse masses along x, y and z are 0.36, 0.16 and 0.02 per electron mass.
The relaxation and the bands in r²SCAN+rVV10 took 400.98 CPU core-hours.
In our DFT code, on that code's own k-mesh, r²SCAN without rVV10 gives a gap of 0.49 eV and the hybrid with 20.7% exact exchange 2.10 eV. That share is 1/ε∞, with ε∞ = 4.82 from r²SCAN's linear response for F1-1, since this one's own ε∞ wasn't calculated. Adding the shift gives 2.10 eV.

S6, an ordered state, has 63 atoms in the cell that was calculated.
Its relaxation, from the learned potential's structure, with the volume in Å³/atom, the pressure in GPa, the largest force in eV/Å and the energy in meV/atom above the last step's:
27.353 +0.31 0.437 +7.55
26.810 +0.68 0.440 +7.47
26.929 +0.35 0.238 +3.78
26.957 +0.29 0.226 +2.70
26.957 +0.27 0.226 +2.70
27.500 -0.09 0.221 +3.20
26.958 +0.21 0.221 +1.91
26.948 +0.18 0.288 +1.39
26.965 +0.11 0.402 +0.85
27.004 +0.07 0.269 +0.45
27.171 -0.08 0.249 +0.61
27.091 -0.04 0.086 +0.11
27.038 -0.04 0.152 +0.07
26.980 +0.07 0.117 +0.07
27.015 +0.07 0.056 +0.03
27.095 -0.05 0.026 +0.01
27.052 -0.03 0.048 -0.01
27.000 +0.04 0.033 0.00
Relaxed:
P1; a 11.889, b 12.407, c 14.021, α 106.1, β 105.2, γ 110.8
Na 0.880 0.074 0.861
Na 0.872 0.402 0.860
Na 0.724 0.576 0.517
Na 0.382 0.557 0.843
Na 0.722 0.905 0.512
Na 0.715 0.229 0.510
Na 0.888 0.735 0.849
Na 0.565 0.073 0.176
Na 0.568 0.417 0.174
Ca 0.560 0.738 0.187
Cu 0.229 0.800 0.695
Cu 0.565 0.192 0.889
Cu 0.197 0.121 0.677
Cu 0.436 0.310 0.330
Cu 0.191 0.784 0.184
Cu 0.338 0.571 0.488
Cu 0.182 0.459 0.192
Cu 0.180 0.378 0.945
Cu 0.200 0.117 0.185
Hg 0.532 0.369 0.675
Hg 0.978 0.922 0.328
Hg 0.923 0.226 0.338
Hg 0.956 0.594 0.350
Hg 0.213 0.713 0.998
Hg 0.215 0.069 0.988
Pd 0.542 0.071 0.685
Pd 0.552 0.743 0.683
Br 0.987 0.986 0.017
Br 0.769 0.146 0.687
Br 0.470 0.790 0.526
Br 0.986 0.981 0.526
Br 0.009 0.334 0.013
Br 0.780 0.476 0.682
Br 0.466 0.124 0.530
Br 0.985 0.326 0.535
Br 0.983 0.664 0.024
Br 0.778 0.819 0.685
Br 0.455 0.448 0.498
Br 0.002 0.672 0.550
Br 0.324 0.658 0.677
Br 0.144 0.815 0.349
Br 0.811 0.463 0.155
Br 0.319 0.673 0.220
Br 0.321 0.003 0.689
Br 0.137 0.148 0.341
Br 0.787 0.789 0.139
Br 0.321 0.999 0.206
Br 0.294 0.319 0.667
Br 0.127 0.469 0.346
Br 0.800 0.128 0.139
Br 0.300 0.327 0.183
Br 0.645 0.322 0.345
Br 0.420 0.484 0.019
Br 0.131 0.155 0.831
Br 0.634 0.391 0.886
Br 0.663 0.660 0.347
Br 0.459 0.813 0.015
Br 0.119 0.485 0.828
Br 0.625 0.678 0.830
Br 0.660 0.990 0.343
Br 0.466 0.162 0.017
Br 0.149 0.822 0.841
Br 0.615 0.021 0.846
Na has 6 Br at 2.82–3.05 Å; Ca has 6 Br at 2.84–2.94 Å; Cu has 3 or 4 Br at 2.32–2.64 Å; Hg has 2 to 5 Br at 2.47–3.18 Å (uncounted ones from 3.02); Pd has 4 Br at 2.47–2.52 Å.
By those neighbours, the Na polyhedra share corners and edges with one another and form a three-dimensional network; no two Ca share an anion; the Cu polyhedra share corners with one another and form isolated groups and sheets; the Hg polyhedra share corners with one another and form isolated groups; no two Pd share an anion. All the bonds between cations and anions together form a three-dimensional network.

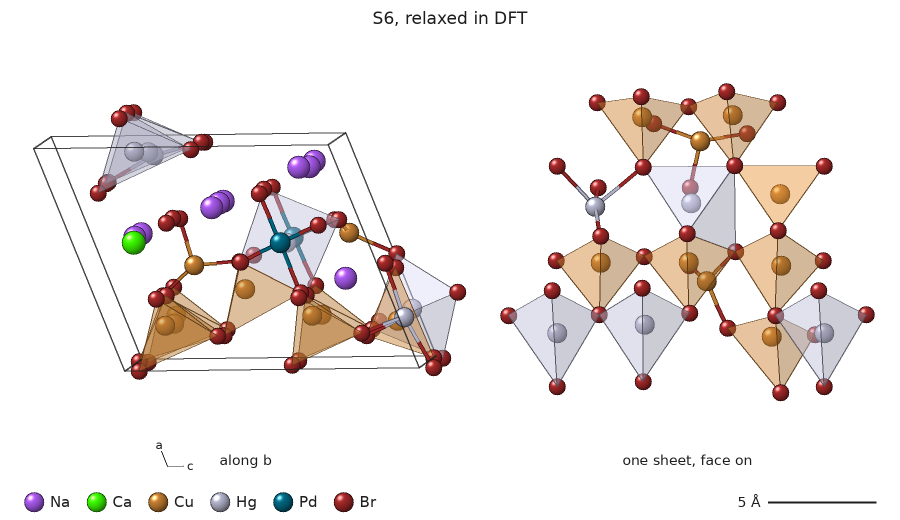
S6, relaxed in DFT, seen along b (left) and as one sheet, face on (right), with its conventional cell outlined. Polyhedra are drawn round Cu and Hg where four to nine neighbours enclose it, and the bonds of Na and Ca are left out.

Volume 27.00 Å³/atom. Energy +0.6 meV/atom above DFT's lowest, where the learned potential had +1.8 above its own lowest of these.
On the final k-mesh, 3×2×2, the largest force is 0.029 eV/Å.
The gap is 0.30 eV, and the smallest direct one 0.31 eV.
The valence top lies at k = (0.333, 0.500, 0.000) in the calculated cell's axes, and is 79% Cu d and 17% Br p. Its inverse masses along x, y and z are 0.03, 0.06 and 0.14 per electron mass.
The conduction bottom lies at k = (0.333, 0.000, 0.500) in the calculated cell's axes, and is 51% Pd d, 37% Br p and 7% Cu d. Its inverse masses along x, y and z are 0.01, 0.23 and 0.19 per electron mass.
The relaxation and the bands in r²SCAN+rVV10 took 308.1 CPU core-hours.
In our DFT code, on that code's own k-mesh, r²SCAN without rVV10 gives a gap of 0.29 eV and the hybrid with 20.7% exact exchange 1.85 eV. That share is 1/ε∞, with ε∞ = 4.82 from r²SCAN's linear response for F1-1, since this one's own ε∞ wasn't calculated. Adding the shift gives 1.85 eV.
The density of states per eV and atom, smeared by 0.1 eV, against the energy in eV from the valence top. An orbital's share counts only what lies in the atoms' spheres. Energies with no states are left out. Columns: total, Ca d, Cu d, Br p, Pd d, Hg d.
-8.0: 0.03 0.00 0.00 0.00 0.00 0.02
-7.8: 0.35 0.00 0.00 0.04 0.00 0.24
-7.6: 0.46 0.00 0.00 0.03 0.00 0.35
-7.4: 1.04 0.00 0.00 0.05 0.00 0.83
-7.2: 1.50 0.00 0.00 0.05 0.00 1.23
-7.0: 1.12 0.00 0.00 0.03 0.00 0.94
-6.8: 0.27 0.00 0.00 0.00 0.00 0.23
-6.4: 0.02 0.00 0.00 0.00 0.00 0.00
-6.2: 0.17 0.00 0.00 0.05 0.00 0.01
-6.0: 0.25 0.00 0.00 0.08 0.01 0.01
-5.8: 0.46 0.00 0.01 0.16 0.02 0.02
-5.6: 0.38 0.00 0.01 0.13 0.01 0.02
-5.4: 0.42 0.00 0.01 0.14 0.04 0.01
-5.2: 0.49 0.00 0.01 0.18 0.07 0.01
-5.0: 0.46 0.00 0.01 0.18 0.03 0.01
-4.8: 0.43 0.00 0.01 0.18 0.02 0.01
-4.6: 0.62 0.00 0.03 0.27 0.02 0.01
-4.4: 1.01 0.00 0.06 0.45 0.03 0.01
-4.2: 1.05 0.00 0.07 0.48 0.02 0.02
-4.0: 1.10 0.00 0.09 0.51 0.02 0.02
-3.8: 1.17 0.00 0.10 0.55 0.02 0.02
-3.6: 1.12 0.00 0.10 0.54 0.02 0.02
-3.4: 1.20 0.00 0.11 0.58 0.02 0.02
-3.2: 1.11 0.00 0.09 0.55 0.03 0.02
-3.0: 1.22 0.00 0.09 0.62 0.03 0.02
-2.8: 1.27 0.00 0.09 0.66 0.03 0.03
-2.6: 1.17 0.00 0.09 0.61 0.03 0.03
-2.4: 1.01 0.00 0.08 0.52 0.03 0.03
-2.2: 0.88 0.00 0.09 0.40 0.09 0.03
-2.0: 0.68 0.00 0.08 0.23 0.18 0.01
-1.8: 0.55 0.00 0.19 0.12 0.12 0.01
-1.6: 0.79 0.00 0.41 0.12 0.13 0.01
-1.4: 0.89 0.00 0.65 0.08 0.05 0.00
-1.2: 1.28 0.00 0.99 0.11 0.03 0.01
-1.0: 1.21 0.00 0.91 0.13 0.02 0.01
-0.8: 1.09 0.00 0.81 0.13 0.02 0.00
-0.6: 0.91 0.00 0.66 0.11 0.02 0.00
-0.4: 0.68 0.00 0.47 0.10 0.02 0.00
-0.2: 0.32 0.00 0.21 0.05 0.01 0.00
0.0: 0.15 0.00 0.10 0.02 0.00 0.00
0.2: 0.09 0.00 0.01 0.02 0.03 0.00
0.4: 0.21 0.00 0.01 0.06 0.08 0.00
0.6: 0.05 0.00 0.00 0.01 0.01 0.00
0.8: 0.08 0.00 0.01 0.02 0.00 0.00
1.0: 0.18 0.00 0.02 0.05 0.00 0.00
1.2: 0.07 0.00 0.01 0.02 0.00 0.00
1.4: 0.14 0.00 0.01 0.04 0.00 0.00
1.6: 0.14 0.00 0.00 0.05 0.00 0.00
1.8: 0.15 0.00 0.00 0.05 0.00 0.00
2.0: 0.15 0.00 0.00 0.05 0.00 0.01
2.2: 0.03 0.00 0.00 0.01 0.00 0.00
2.8: 0.01 0.00 0.00 0.00 0.00 0.00
3.0: 0.07 0.00 0.00 0.01 0.00 0.00
3.2: 0.07 0.00 0.00 0.01 0.00 0.00
3.4: 0.06 0.00 0.00 0.01 0.00 0.00
3.6: 0.13 0.00 0.00 0.01 0.00 0.00
3.8: 0.29 0.01 0.00 0.03 0.00 0.00
4.0: 0.36 0.05 0.00 0.03 0.00 0.00
4.2: 0.43 0.09 0.00 0.03 0.00 0.00
4.4: 0.40 0.04 0.00 0.04 0.00 0.00
4.6: 0.48 0.03 0.01 0.04 0.00 0.00
4.8: 0.48 0.02 0.01 0.04 0.00 0.00
5.0: 0.47 0.02 0.01 0.04 0.00 0.00
5.2: 0.54 0.03 0.01 0.04 0.00 0.00
5.4: 0.59 0.04 0.01 0.05 0.00 0.00
5.6: 0.60 0.05 0.01 0.05 0.00 0.00
5.8: 0.59 0.03 0.01 0.05 0.00 0.00
6.0: 0.57 0.03 0.01 0.05 0.00 0.00

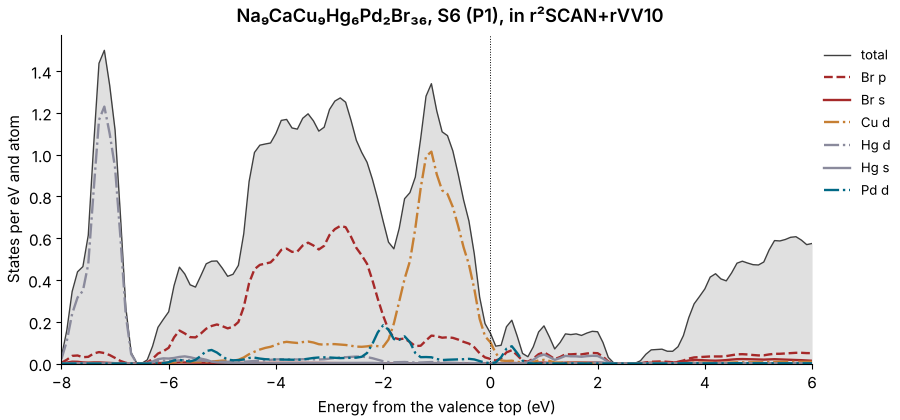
Density of states of S6, smeared by 0.1 eV. The gap on the k-mesh is 0.30 eV. The valence top has most weight on Cu d, and the conduction bottom on Pd d. No bands along a path were calculated for this cell of 63 atoms.

S7, an ordered state, has 63 atoms in the cell that was calculated.
Relaxed:
P1; a 11.830, b 12.342, c 14.268, α 106.4, β 104.9, γ 110.3
Na 0.882 0.078 0.861
Na 0.711 0.571 0.513
Na 0.383 0.569 0.857
Na 0.710 0.905 0.517
Na 0.727 0.235 0.519
Na 0.895 0.733 0.858
Na 0.557 0.068 0.171
Na 0.227 0.085 0.529
Na 0.567 0.415 0.175
Ca 0.544 0.737 0.182
Cu 0.888 0.476 0.009
Cu 0.237 0.796 0.693
Cu 0.587 0.197 0.897
Cu 0.419 0.248 0.330
Cu 0.184 0.815 0.216
Cu 0.339 0.554 0.500
Cu 0.165 0.380 0.920
Cu 0.172 0.102 0.200
Cu 0.190 0.685 0.946
Hg 0.214 0.471 0.201
Hg 0.555 0.401 0.690
Hg 0.908 0.896 0.332
Hg 0.907 0.226 0.336
Hg 0.949 0.594 0.365
Hg 0.207 0.060 0.936
Pd 0.549 0.069 0.691
Pd 0.553 0.735 0.687
Br 0.015 0.996 0.014
Br 0.771 0.144 0.691
Br 0.467 0.775 0.530
Br 0.973 0.986 0.532
Br 0.007 0.351 0.010
Br 0.781 0.480 0.683
Br 0.479 0.121 0.537
Br 0.989 0.328 0.532
Br 0.036 0.686 0.032
Br 0.778 0.813 0.688
Br 0.442 0.418 0.482
Br 0.000 0.673 0.560
Br 0.324 0.647 0.679
Br 0.123 0.825 0.363
Br 0.826 0.474 0.167
Br 0.331 0.713 0.251
Br 0.328 0.002 0.695
Br 0.105 0.128 0.343
Br 0.777 0.781 0.135
Br 0.332 0.019 0.228
Br 0.333 0.330 0.699
Br 0.129 0.472 0.360
Br 0.798 0.132 0.140
Br 0.305 0.302 0.183
Br 0.653 0.325 0.346
Br 0.405 0.481 0.027
Br 0.115 0.162 0.816
Br 0.664 0.401 0.905
Br 0.655 0.659 0.343
Br 0.428 0.805 0.022
Br 0.109 0.480 0.809
Br 0.631 0.686 0.841
Br 0.665 0.992 0.343
Br 0.467 0.163 0.015
Br 0.152 0.812 0.835
Br 0.620 0.016 0.847
Na has 6 Br at 2.83–3.06 Å; Ca has 6 Br at 2.84–2.92 Å; Cu has 3 or 4 Br at 2.32–2.57 Å; Hg has 2 to 4 Br at 2.47–2.99 Å (uncounted ones from 2.98); Pd has 4 Br at 2.47–2.52 Å.
By those neighbours, the Na polyhedra share corners and edges with one another and form a three-dimensional network; no two Ca share an anion; the Cu polyhedra share corners and edges with one another and form chains; the Hg polyhedra share corners with one another and form isolated groups; no two Pd share an anion. All the bonds between cations and anions together form a three-dimensional network.
Volume 27.33 Å³/atom. Energy +4.3 meV/atom above DFT's lowest, where the learned potential had +1.8 above its own lowest of these.
On the final k-mesh, 3×2×2, the largest force is 0.020 eV/Å.
The gap is 0.40 eV, and direct.
The valence top lies at k = (0.000, 0.000, 0.000) in the calculated cell's axes, and is 78% Cu d and 18% Br p. Its inverse masses along x, y and z are 0.06, 0.63 and 0.12 per electron mass.
The conduction bottom lies at k = (0.000, 0.000, 0.000) in the calculated cell's axes, and is 52% Pd d, 38% Br p and 5% Cu d. Its inverse masses along x, y and z are 0.15, 0.05 and 0.04 per electron mass.
The relaxation and the bands in r²SCAN+rVV10 took 303.78 CPU core-hours.
In our DFT code, on that code's own k-mesh, r²SCAN without rVV10 gives a gap of 0.40 eV and the hybrid with 20.7% exact exchange 1.98 eV. That share is 1/ε∞, with ε∞ = 4.82 from r²SCAN's linear response for F1-1, since this one's own ε∞ wasn't calculated. Adding the shift gives 1.98 eV.

S89, an ordered state, has 63 atoms in the cell that was calculated.
Relaxed:
P1; a 12.032, b 12.359, c 14.177, α 105.9, β 105.4, γ 111.0
Na 0.888 0.080 0.863
Na 0.880 0.409 0.867
Na 0.385 0.578 0.840
Na 0.247 0.760 0.528
Na 0.750 0.927 0.526
Na 0.718 0.247 0.515
Na 0.892 0.744 0.853
Na 0.566 0.080 0.183
Na 0.570 0.419 0.157
Ca 0.558 0.749 0.187
Cu 0.517 0.598 0.429
Cu 0.533 0.177 0.879
Cu 0.219 0.134 0.684
Cu 0.463 0.351 0.336
Cu 0.196 0.795 0.183
Cu 0.269 0.381 0.338
Cu 0.178 0.470 0.203
Cu 0.187 0.387 0.943
Cu 0.219 0.150 0.219
Hg 0.553 0.380 0.699
Hg 0.977 0.917 0.332
Hg 0.916 0.236 0.343
Hg 0.907 0.574 0.360
Hg 0.210 0.727 0.994
Hg 0.202 0.050 0.959
Pd 0.555 0.082 0.690
Pd 0.569 0.747 0.684
Br 0.015 0.009 0.028
Br 0.777 0.156 0.689
Br 0.495 0.784 0.520
Br 0.006 0.995 0.532
Br 0.026 0.344 0.019
Br 0.780 0.482 0.692
Br 0.473 0.131 0.536
Br 0.987 0.334 0.539
Br 0.986 0.671 0.028
Br 0.795 0.830 0.692
Br 0.459 0.450 0.504
Br 0.002 0.678 0.555
Br 0.349 0.672 0.679
Br 0.141 0.813 0.343
Br 0.821 0.477 0.165
Br 0.321 0.681 0.220
Br 0.337 0.016 0.701
Br 0.134 0.161 0.352
Br 0.789 0.799 0.146
Br 0.322 0.012 0.208
Br 0.317 0.334 0.675
Br 0.138 0.485 0.359
Br 0.803 0.140 0.146
Br 0.312 0.329 0.171
Br 0.653 0.332 0.341
Br 0.426 0.498 0.017
Br 0.137 0.166 0.826
Br 0.646 0.389 0.903
Br 0.659 0.660 0.344
Br 0.460 0.826 0.020
Br 0.123 0.493 0.831
Br 0.637 0.696 0.839
Br 0.667 0.999 0.350
Br 0.457 0.156 0.018
Br 0.138 0.811 0.833
Br 0.630 0.036 0.849
Na has 6 Br at 2.81–3.16 Å; Ca has 6 Br at 2.86–2.92 Å; Cu has 3 or 4 Br at 2.35–2.80 Å; Hg has 2 or 4 Br at 2.43–2.93 Å; Pd has 4 Br at 2.45–2.51 Å; Cu–Cu contacts of 2.50 Å.
By those neighbours, the Na polyhedra share corners and edges with one another and form a three-dimensional network; no two Ca share an anion; the Cu polyhedra share corners and edges with one another and form chains; the Hg polyhedra share corners with one another and form isolated groups; no two Pd share an anion. All the bonds between cations and anions together form a three-dimensional network.
Volume 27.47 Å³/atom. Energy +4.7 meV/atom above DFT's lowest, where the learned potential had +4.5 above its own lowest of these.
On the final k-mesh, 3×2×2, the largest force is 0.018 eV/Å.
The gap is 0.47 eV, and the smallest direct one 0.48 eV.
The valence top lies at k = (0.333, 0.500, 0.000) in the calculated cell's axes, and is 81% Cu d and 16% Br p. Its inverse masses along x, y and z are 0.02, 0.03 and 0.08 per electron mass.
The conduction bottom lies at k = (0.000, 0.000, 0.500) in the calculated cell's axes, and is 49% Pd d, 38% Br p and 8% Cu d. Its inverse masses along x, y and z are 0.19, 0.06 and 0.02 per electron mass.
The relaxation and the bands in r²SCAN+rVV10 took 11447 s on 60 CPU cores (AMD EPYC), not counting earlier runs of it.
In our DFT code, on that code's own k-mesh, r²SCAN without rVV10 gives a gap of 0.46 eV and the hybrid with 20.7% exact exchange 2.10 eV. That share is 1/ε∞, with ε∞ = 4.82 from r²SCAN's linear response for F1-1, since this one's own ε∞ wasn't calculated. Adding the shift gives 2.10 eV.

S894, an ordered state, has 63 atoms in the cell that was calculated.
Relaxed:
P1; a 10.569, b 11.364, c 16.621, α 71.7, β 73.4, γ 66.5
Na 0.158 0.961 0.095
Na 0.382 0.418 0.763
Na 0.757 0.808 0.578
Na 0.714 0.076 0.757
Na 0.033 0.483 0.438
Na 0.939 0.288 0.249
Na 0.153 0.748 0.909
Na 0.180 0.846 0.486
Na 0.394 0.168 0.581
Ca 0.494 0.517 0.490
Cu 0.917 0.867 0.328
Cu 0.399 0.730 0.635
Cu 0.570 0.624 0.124
Cu 0.383 0.572 0.304
Cu 0.585 0.992 0.975
Cu 0.742 0.396 0.649
Cu 0.680 0.071 0.326
Cu 0.778 0.677 0.014
Cu 0.112 0.023 0.654
Hg 0.162 0.348 0.004
Hg 0.692 0.938 0.171
Hg 0.598 0.722 0.830
Hg 0.869 0.164 0.491
Hg 0.919 0.365 0.832
Hg 0.412 0.316 0.168
Pd 0.263 0.077 0.838
Pd 0.057 0.628 0.168
Br 0.218 0.165 0.134
Br 0.967 0.227 0.982
Br 0.410 0.735 0.355
Br 0.200 0.706 0.219
Br 0.410 0.652 0.786
Br 0.259 0.615 0.619
Br 0.637 0.129 0.042
Br 0.417 0.152 0.886
Br 0.672 0.071 0.468
Br 0.458 0.114 0.296
Br 0.866 0.599 0.729
Br 0.649 0.616 0.563
Br 0.510 0.847 0.113
Br 0.332 0.866 0.943
Br 0.766 0.411 0.391
Br 0.578 0.423 0.218
Br 0.708 0.310 0.802
Br 0.579 0.284 0.625
Br 0.982 0.839 0.064
Br 0.794 0.856 0.895
Br 0.001 0.736 0.454
Br 0.761 0.771 0.307
Br 0.200 0.287 0.730
Br 0.979 0.275 0.581
Br 0.909 0.545 0.122
Br 0.667 0.559 0.976
Br 0.093 0.087 0.373
Br 0.888 0.069 0.220
Br 0.091 0.015 0.800
Br 0.941 0.949 0.630
Br 0.353 0.473 0.026
Br 0.102 0.532 0.875
Br 0.336 0.403 0.440
Br 0.128 0.416 0.271
Br 0.565 0.941 0.711
Br 0.330 0.957 0.556
Na has 4 to 7 Br at 2.76–3.38 Å; Ca has 6 Br at 2.81–2.97 Å; Cu has 3 or 4 Br at 2.31–2.69 Å; Hg has 2 to 5 Br at 2.50–3.06 Å (uncounted ones from 3.03); Pd has 4 Br at 2.45–2.51 Å.
By those neighbours, the Na polyhedra share corners, edges and faces with one another and form a three-dimensional network; no two Ca share an anion; the Cu polyhedra share corners with one another and form isolated groups and chains; the Hg polyhedra share corners with one another and form isolated groups; no two Pd share an anion. All the bonds between cations and anions together form a three-dimensional network.
Volume 27.11 Å³/atom. Energy +12.4 meV/atom above DFT's lowest, where the learned potential had +10.9 above its own lowest of these.
On the final k-mesh, 3×3×2, the largest force is 0.033 eV/Å.
The gap is 0.49 eV, and direct to within 0.005 eV.
The valence top lies at k = (0.000, 0.000, 0.000) in the calculated cell's axes, and is 80% Cu d and 18% Br p. Its inverse masses along x, y and z are 0.25, 0.68 and 0.01 per electron mass.
The conduction bottom lies at k = (0.000, 0.333, 0.000) in the calculated cell's axes, and is 50% Pd d, 36% Br p and 9% Cu d. Its inverse masses along x, y and z are 0.12, 0.02 and -0.01 per electron mass.
The relaxation and the bands in r²SCAN+rVV10 took 137.47 CPU core-hours.
In our DFT code, on that code's own k-mesh, r²SCAN without rVV10 gives a gap of 0.50 eV and the hybrid with 20.7% exact exchange 2.08 eV. That share is 1/ε∞, with ε∞ = 4.82 from r²SCAN's linear response for F1-1, since this one's own ε∞ wasn't calculated. Adding the shift gives 2.08 eV.

S9, an ordered state of polymorph S6, has 63 atoms in the cell that was calculated.
Its relaxation, from the learned potential's structure, with the volume in Å³/atom, the pressure in GPa, the largest force in eV/Å and the energy in meV/atom above the last step's:
27.224 +0.30 0.435 +7.68
26.683 +0.74 0.438 +7.69
27.126 +0.19 0.240 +4.10
27.089 0.00 0.172 +2.92
27.013 +0.09 0.226 +2.33
27.013 +0.11 0.227 +2.33
26.476 +0.55 0.237 +2.88
26.990 +0.10 0.226 +1.80
26.967 +0.06 0.305 +1.42
26.903 +0.10 0.207 +0.89
26.900 +0.05 0.169 +0.58
26.981 -0.03 0.389 +1.03
27.058 -0.03 0.300 +0.85
26.991 +0.05 0.087 +0.19
27.047 +0.04 0.117 +0.11
27.063 +0.06 0.079 +0.02
27.074 +0.04 0.062 +0.04
27.106 +0.01 0.037 0.00
Relaxed:
P1; a 11.903, b 12.424, c 14.040, α 106.2, β 105.2, γ 110.8
Na 0.881 0.076 0.864
Na 0.872 0.403 0.865
Na 0.723 0.576 0.520
Na 0.382 0.557 0.846
Na 0.722 0.905 0.515
Na 0.716 0.230 0.514
Na 0.888 0.735 0.852
Na 0.565 0.073 0.180
Na 0.568 0.417 0.177
Ca 0.560 0.738 0.191
Cu 0.229 0.800 0.698
Cu 0.563 0.191 0.891
Cu 0.197 0.122 0.681
Cu 0.436 0.311 0.333
Cu 0.190 0.785 0.187
Cu 0.339 0.571 0.491
Cu 0.183 0.460 0.196
Cu 0.181 0.378 0.949
Cu 0.200 0.117 0.188
Hg 0.533 0.370 0.679
Hg 0.978 0.924 0.332
Hg 0.924 0.228 0.341
Hg 0.957 0.595 0.353
Hg 0.212 0.712 0.001
Hg 0.214 0.068 0.989
Pd 0.543 0.072 0.689
Pd 0.552 0.743 0.686
Br 0.988 0.987 0.020
Br 0.769 0.147 0.691
Br 0.471 0.790 0.529
Br 0.987 0.982 0.530
Br 0.010 0.335 0.017
Br 0.780 0.476 0.686
Br 0.466 0.125 0.534
Br 0.985 0.327 0.538
Br 0.983 0.665 0.027
Br 0.778 0.819 0.688
Br 0.455 0.448 0.501
Br 0.002 0.673 0.553
Br 0.324 0.659 0.680
Br 0.144 0.816 0.352
Br 0.812 0.464 0.158
Br 0.318 0.673 0.223
Br 0.321 0.004 0.692
Br 0.137 0.149 0.343
Br 0.787 0.789 0.143
Br 0.321 0.000 0.210
Br 0.294 0.319 0.670
Br 0.128 0.469 0.349
Br 0.800 0.129 0.143
Br 0.301 0.327 0.186
Br 0.645 0.321 0.349
Br 0.420 0.485 0.022
Br 0.132 0.155 0.834
Br 0.634 0.390 0.890
Br 0.663 0.660 0.351
Br 0.459 0.812 0.019
Br 0.119 0.484 0.832
Br 0.624 0.677 0.832
Br 0.661 0.990 0.347
Br 0.465 0.161 0.021
Br 0.149 0.821 0.843
Br 0.616 0.022 0.849
Na has 6 Br at 2.82–3.06 Å; Ca has 6 Br at 2.85–2.94 Å; Cu has 3 or 4 Br at 2.32–2.65 Å; Hg has 2 to 5 Br at 2.47–2.97 Å (uncounted ones from 3.03); Pd has 4 Br at 2.47–2.52 Å.
By those neighbours, the Na polyhedra share corners and edges with one another and form a three-dimensional network; no two Ca share an anion; the Cu polyhedra share corners with one another and form isolated groups and sheets; the Hg polyhedra share corners with one another and form isolated groups; no two Pd share an anion. All the bonds between cations and anions together form a three-dimensional network.

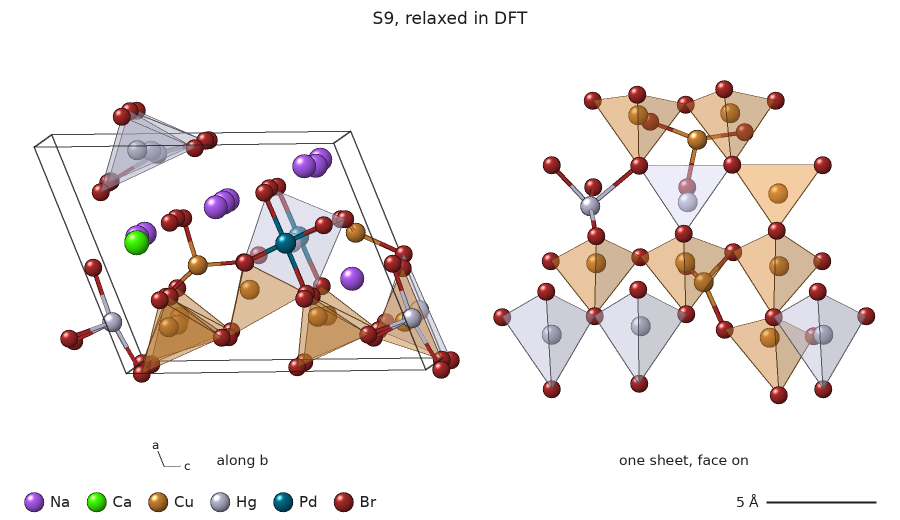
S9, relaxed in DFT, seen along b (left) and as one sheet, face on (right), with its conventional cell outlined. Polyhedra are drawn round Cu and Hg where four to nine neighbours enclose it, and the bonds of Na and Ca are left out.

Volume 27.11 Å³/atom. Energy +0.6 meV/atom above DFT's lowest, where the learned potential had +2.0 above its own lowest of these.
On the final k-mesh, 3×2×2, the largest force is 0.032 eV/Å.
The gap is 0.30 eV, and the smallest direct one 0.31 eV.
The valence top lies at k = (0.333, 0.500, 0.000) in the calculated cell's axes, and is 79% Cu d and 17% Br p. Its inverse masses along x, y and z are 0.02, 0.05 and 0.13 per electron mass.
The conduction bottom lies at k = (0.333, 0.000, 0.500) in the calculated cell's axes, and is 51% Pd d, 37% Br p and 7% Cu d. Its inverse masses along x, y and z are -0.01, 0.21 and 0.18 per electron mass.
The relaxation and the bands in r²SCAN+rVV10 took 17224 s on 60 CPU cores (Intel(R) Xeon(R) Processor), not counting earlier runs of it.
In our DFT code, on that code's own k-mesh, r²SCAN without rVV10 gives a gap of 0.29 eV and the hybrid with 20.7% exact exchange 1.85 eV. That share is 1/ε∞, with ε∞ = 4.82 from r²SCAN's linear response for F1-1, since this one's own ε∞ wasn't calculated. Adding the shift gives 1.85 eV.
The density of states per eV and atom, smeared by 0.1 eV, against the energy in eV from the valence top. An orbital's share counts only what lies in the atoms' spheres. Energies with no states are left out. Columns: total, Ca d, Cu d, Br p, Br d, Pd d, Hg d.
-8.0: 0.03 0.00 0.00 0.00 0.00 0.00 0.02
-7.8: 0.34 0.00 0.00 0.04 0.00 0.00 0.24
-7.6: 0.46 0.00 0.00 0.03 0.00 0.00 0.35
-7.4: 1.04 0.00 0.00 0.05 0.00 0.00 0.83
-7.2: 1.49 0.00 0.00 0.05 0.00 0.00 1.22
-7.0: 1.13 0.00 0.00 0.03 0.00 0.00 0.94
-6.8: 0.28 0.00 0.00 0.00 0.00 0.00 0.24
-6.4: 0.01 0.00 0.00 0.00 0.00 0.00 0.00
-6.2: 0.17 0.00 0.00 0.05 0.00 0.00 0.01
-6.0: 0.24 0.00 0.00 0.07 0.00 0.01 0.01
-5.8: 0.46 0.00 0.01 0.16 0.00 0.02 0.02
-5.6: 0.38 0.00 0.01 0.13 0.00 0.01 0.02
-5.4: 0.42 0.00 0.01 0.14 0.00 0.04 0.01
-5.2: 0.49 0.00 0.01 0.18 0.00 0.07 0.01
-5.0: 0.46 0.00 0.01 0.18 0.00 0.03 0.01
-4.8: 0.43 0.00 0.01 0.18 0.00 0.02 0.01
-4.6: 0.60 0.00 0.03 0.26 0.00 0.02 0.01
-4.4: 1.01 0.00 0.06 0.45 0.00 0.03 0.01
-4.2: 1.05 0.00 0.07 0.48 0.00 0.02 0.02
-4.0: 1.10 0.00 0.09 0.51 0.00 0.02 0.02
-3.8: 1.18 0.00 0.10 0.55 0.00 0.02 0.02
-3.6: 1.12 0.00 0.10 0.54 0.00 0.02 0.02
-3.4: 1.20 0.00 0.11 0.58 0.00 0.02 0.02
-3.2: 1.12 0.00 0.09 0.55 0.00 0.03 0.02
-3.0: 1.22 0.00 0.09 0.62 0.00 0.03 0.02
-2.8: 1.27 0.00 0.09 0.66 0.00 0.03 0.03
-2.6: 1.17 0.00 0.08 0.61 0.00 0.03 0.03
-2.4: 1.02 0.00 0.08 0.52 0.00 0.03 0.03
-2.2: 0.88 0.00 0.08 0.40 0.00 0.09 0.03
-2.0: 0.67 0.00 0.08 0.23 0.00 0.18 0.01
-1.8: 0.54 0.00 0.19 0.12 0.00 0.12 0.01
-1.6: 0.78 0.00 0.40 0.12 0.00 0.13 0.01
-1.4: 0.89 0.00 0.65 0.08 0.00 0.05 0.00
-1.2: 1.27 0.00 0.99 0.11 0.00 0.03 0.01
-1.0: 1.22 0.00 0.92 0.13 0.00 0.02 0.01
-0.8: 1.10 0.00 0.82 0.13 0.00 0.02 0.00
-0.6: 0.91 0.00 0.66 0.12 0.00 0.02 0.00
-0.4: 0.68 0.00 0.48 0.10 0.00 0.02 0.00
-0.2: 0.32 0.00 0.22 0.05 0.00 0.01 0.00
0.0: 0.15 0.00 0.10 0.02 0.00 0.00 0.00
0.2: 0.09 0.00 0.01 0.03 0.00 0.03 0.00
0.4: 0.21 0.00 0.01 0.06 0.00 0.08 0.00
0.6: 0.05 0.00 0.00 0.01 0.00 0.01 0.00
0.8: 0.09 0.00 0.01 0.03 0.00 0.00 0.00
1.0: 0.18 0.00 0.02 0.05 0.00 0.00 0.00
1.2: 0.07 0.00 0.00 0.02 0.00 0.00 0.00
1.4: 0.14 0.00 0.01 0.04 0.00 0.00 0.00
1.6: 0.14 0.00 0.00 0.05 0.00 0.00 0.00
1.8: 0.15 0.00 0.00 0.05 0.00 0.00 0.00
2.0: 0.15 0.00 0.00 0.05 0.00 0.00 0.01
2.2: 0.03 0.00 0.00 0.01 0.00 0.00 0.00
2.8: 0.01 0.00 0.00 0.00 0.00 0.00 0.00
3.0: 0.06 0.00 0.00 0.01 0.00 0.00 0.00
3.2: 0.07 0.00 0.00 0.01 0.00 0.00 0.00
3.4: 0.06 0.00 0.00 0.01 0.00 0.00 0.00
3.6: 0.14 0.00 0.00 0.02 0.00 0.00 0.00
3.8: 0.29 0.01 0.00 0.03 0.01 0.00 0.00
4.0: 0.36 0.05 0.00 0.03 0.01 0.00 0.00
4.2: 0.43 0.09 0.00 0.03 0.02 0.00 0.00
4.4: 0.40 0.04 0.00 0.04 0.02 0.00 0.00
4.6: 0.48 0.03 0.01 0.04 0.02 0.00 0.00
4.8: 0.48 0.02 0.01 0.04 0.02 0.00 0.00
5.0: 0.48 0.02 0.01 0.04 0.03 0.00 0.00
5.2: 0.55 0.03 0.01 0.04 0.03 0.00 0.00
5.4: 0.59 0.04 0.01 0.05 0.03 0.00 0.00
5.6: 0.61 0.05 0.01 0.05 0.04 0.00 0.00
5.8: 0.59 0.03 0.01 0.05 0.04 0.00 0.00
6.0: 0.58 0.03 0.01 0.05 0.04 0.00 0.00
6.2: 0.61 0.02 0.01 0.05 0.05 0.00 0.00
6.4: 0.57 0.01 0.01 0.05 0.04 0.00 0.00
6.6: 0.60 0.01 0.01 0.05 0.05 0.00 0.00
6.8: 0.64 0.01 0.01 0.06 0.05 0.00 0.00

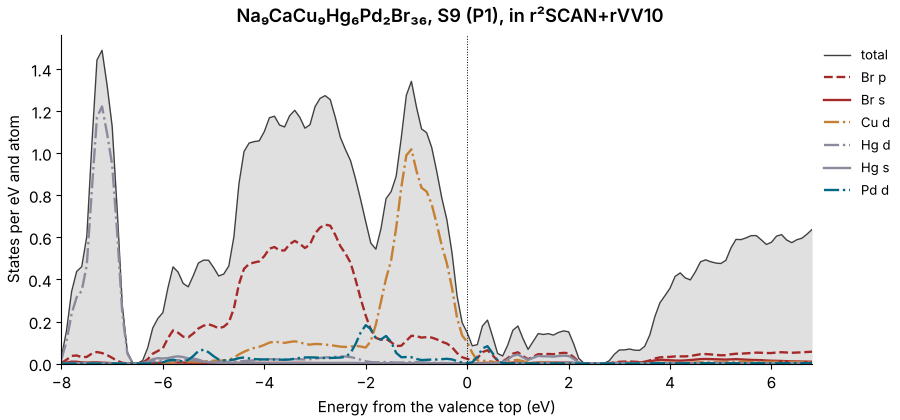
Density of states of S9, smeared by 0.1 eV. The gap on the k-mesh is 0.30 eV. The valence top has most weight on Cu d, and the conduction bottom on Pd d. No bands along a path were calculated for this cell of 63 atoms.
